# The electronic structure of Ba12Mg7Be2As6Cl24, state by state

The nominal charges in Ba12Mg7Be2As6Cl24 are Ba +2, Mg +2, Be +2, As -3 and Cl -1. A search with a learned interatomic potential found its low states, of which a few were chosen to stand for the rest. The states were relaxed in DFT (VASP 6.6.1, r²SCAN+rVV10, PAW, a cutoff of 600 eV, no spin-orbit coupling and no U), keeping their symmetry. They were picked by the potential's energies, as the lowest states of the close polymorphs and of some unlike ones, with samples of the orderings, so some low states are left out. The relaxations used a coarser k-mesh than the final energies and bands. A structure is given by its space group, its conventional cell in Å and degrees, and one atom of each site, with its Wyckoff position and fractional coordinates. Wave vectors and meshes refer to the primitive cell that was calculated, which isn't always the one printed. An atom's neighbours are those within 1.2 times the distance of its nearest, with each distance scaled by the two atoms' covalent radii, and any within the sum of those radii.

F1-1, one ordering of polymorph F1, has 51 atoms in the cell that was calculated.
Its relaxation, from the learned potential's structure, with the volume in Å³/atom, the pressure in GPa, the largest force in eV/Å and the energy in meV/atom above the last step's:
28.147 +0.48 0.150 +5.83
28.714 -0.10 0.144 +5.96
28.427 0.00 0.077 +4.91
28.431 +0.05 0.021 +4.85
28.431 +0.01 0.139 +0.35
29.003 -0.55 0.136 +1.51
28.408 +0.03 0.074 +0.03
28.406 +0.07 0.015 0.00
Relaxed:
P1; a 7.140, b 11.744, c 17.306, α 89.5, β 86.7, γ 89.6
Ba 0.640 0.134 0.918
Ba 0.599 0.930 0.181
Ba 0.653 0.741 0.765
Ba 0.050 0.085 0.367
Ba 0.618 0.543 0.046
Ba 0.113 0.241 0.107
Ba 0.588 0.336 0.305
Ba 0.178 0.041 0.722
Ba 0.129 0.833 0.980
Ba 0.145 0.447 0.846
Ba 0.086 0.624 0.258
Ba 0.709 0.313 0.664
Mg 0.250 0.753 0.582
Mg 0.926 0.776 0.465
Mg 0.424 0.902 0.448
Mg 0.733 0.983 0.554
Mg 0.977 0.409 0.474
Mg 0.515 0.613 0.447
Mg 0.307 0.464 0.575
Be 0.284 0.102 0.521
Be 0.439 0.265 0.501
As 0.101 0.949 0.534
As 0.149 0.605 0.477
As 0.617 0.413 0.492
As 0.557 0.108 0.449
As 0.608 0.773 0.543
As 0.154 0.260 0.567
Cl 0.857 0.851 0.335
Cl 0.903 0.528 0.712
Cl 0.352 0.735 0.121
Cl 0.874 0.343 0.979
Cl 0.883 0.644 0.911
Cl 0.343 0.141 0.239
Cl 0.414 0.514 0.699
Cl 0.327 0.857 0.322
Cl 0.857 0.438 0.173
Cl 0.661 0.036 0.682
Cl 0.383 0.343 0.980
Cl 0.406 0.938 0.854
Cl 0.895 0.932 0.846
Cl 0.347 0.440 0.178
Cl 0.204 0.774 0.717
Cl 0.824 0.139 0.231
Cl 0.052 0.353 0.343
Cl 0.369 0.032 0.049
Cl 0.875 0.031 0.047
Cl 0.396 0.640 0.905
Cl 0.933 0.230 0.796
Cl 0.864 0.736 0.122
Cl 0.410 0.242 0.788
Cl 0.617 0.604 0.313
Ba has 7 to 9 As/Cl at 2.98–3.89 Å (uncounted ones from 3.80); Mg has 4 As/Cl at 2.35–2.73 Å; Be has 3 As at 2.16–2.27 Å.
By those neighbours, the Ba polyhedra share corners, edges and faces with one another and form a three-dimensional network; the Mg polyhedra share corners and edges with one another and form chains; the Be polyhedra share edges with one another and form isolated groups. All the bonds between cations and anions together form a three-dimensional network.

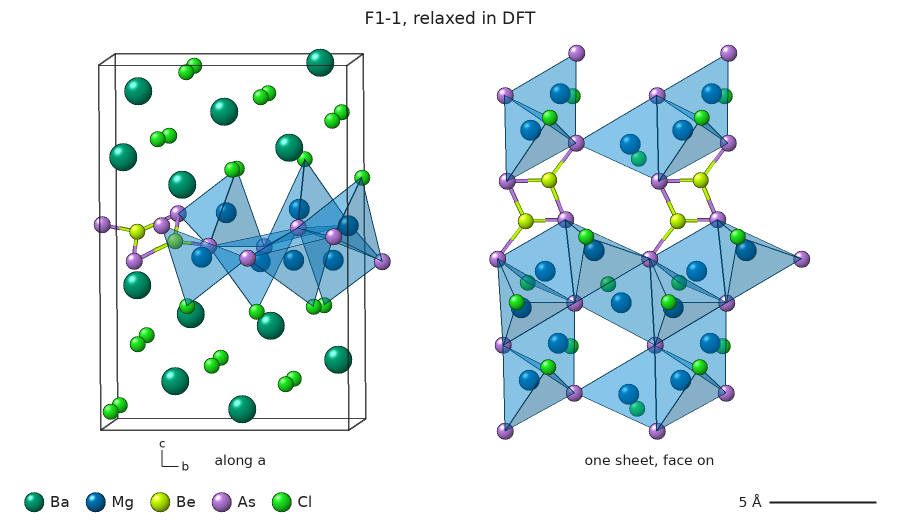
F1-1, relaxed in DFT, seen along a (left) and as one sheet, face on (right), with its conventional cell outlined. Polyhedra are drawn round Mg, and the bonds of Ba are left out.

Volume 28.41 Å³/atom. Energy 0.0 meV/atom above DFT's lowest, where the learned potential had 0.0 above its own lowest of these.
On the final k-mesh, 3×2×2, the largest force is 0.015 eV/Å.
The gap is 2.24 eV, and the smallest direct one 2.30 eV.
The valence top lies at k = (0.000, 0.000, 0.000) in the calculated cell's axes, and is, by the weights at the k-mesh's own edge, 87% As p and 5% Be p. Its inverse masses along x, y and z are 0.50, 2.29 and 0.00 per electron mass.
The conduction bottom lies at k = (0.333, 0.000, 0.500) in the calculated cell's axes, and is, by the weights at the k-mesh's own edge, 30% Be p, 20% As p, 14% Ba d, 11% As d and 7% Mg s. Its inverse masses along x, y and z are -0.07, 0.35 and 0.01 per electron mass.
The relaxation and the bands in r²SCAN+rVV10 took 10815 s on 16 CPU cores (AMD EPYC).
In our DFT code, on that code's own k-mesh, r²SCAN without rVV10 gives a gap of 2.26 eV and the hybrid with 26.2% exact exchange 3.54 eV. That share is 1/ε∞, with ε∞ = 3.81 from r²SCAN's linear response for this state. Adding the shift gives 3.51 eV.
The bands nearest the valence top, in eV from it:
Γ: -1.35 -1.19 -1.08 -0.83 -0.71 -0.45 -0.27 0.00 2.57 2.74 2.85 3.13 3.26 3.35 3.45 3.47
X: -1.35 -1.19 -1.08 -0.83 -0.71 -0.45 -0.27 0.00 2.57 2.79 2.90 3.13 3.26 3.38 3.38 3.43
Y: -1.34 -1.25 -1.07 -0.90 -0.77 -0.65 -0.43 -0.07 2.51 2.74 3.18 3.24 3.25 3.28 3.35 3.41
Z: -1.25 -1.15 -0.98 -0.94 -0.73 -0.62 -0.46 -0.10 2.08 2.66 3.03 3.09 3.34 3.44 3.50 3.60
R: -1.25 -1.12 -1.03 -0.95 -0.74 -0.65 -0.48 -0.44 2.18 2.59 2.76 3.04 3.29 3.52 3.56 3.61
T: -1.25 -1.12 -1.03 -0.95 -0.74 -0.65 -0.48 -0.44 2.18 2.59 2.76 3.04 3.29 3.55 3.57 3.65
U: -1.25 -1.15 -0.98 -0.94 -0.74 -0.62 -0.46 -0.10 2.08 2.66 3.02 3.10 3.33 3.43 3.50 3.56
V: -1.34 -1.25 -1.07 -0.90 -0.77 -0.65 -0.43 -0.07 2.51 2.75 3.19 3.22 3.26 3.28 3.37 3.42
0.2 of the way from Γ to X: -1.35 -1.19 -1.08 -0.83 -0.71 -0.45 -0.27 0.00 2.57 2.74 2.86 3.13 3.26 3.35 3.44 3.48
0.4 of the way from Γ to X: -1.35 -1.19 -1.08 -0.83 -0.71 -0.45 -0.27 0.00 2.57 2.75 2.86 3.13 3.26 3.36 3.42 3.47
0.6 of the way from Γ to X: -1.35 -1.19 -1.08 -0.83 -0.71 -0.45 -0.27 0.00 2.57 2.77 2.88 3.13 3.26 3.36 3.40 3.45
0.8 of the way from Γ to X: -1.35 -1.19 -1.08 -0.83 -0.71 -0.45 -0.27 0.00 2.57 2.78 2.89 3.13 3.26 3.37 3.39 3.44
0.2 of the way from Y to Γ: -1.34 -1.22 -1.06 -0.89 -0.80 -0.64 -0.37 -0.08 2.52 2.74 3.12 3.22 3.28 3.29 3.35 3.42
0.4 of the way from Y to Γ: -1.28 -1.22 -1.05 -0.89 -0.82 -0.60 -0.27 -0.10 2.53 2.75 3.01 3.19 3.28 3.33 3.37 3.44
0.6 of the way from Y to Γ: -1.27 -1.21 -1.07 -0.87 -0.78 -0.54 -0.23 -0.08 2.55 2.75 2.91 3.17 3.27 3.36 3.41 3.46
0.8 of the way from Y to Γ: -1.32 -1.19 -1.08 -0.84 -0.74 -0.47 -0.25 -0.03 2.57 2.75 2.86 3.15 3.26 3.36 3.45 3.47
0.2 of the way from Γ to Z: -1.32 -1.18 -1.09 -0.84 -0.72 -0.45 -0.30 -0.01 2.52 2.77 2.92 3.13 3.25 3.35 3.40 3.50
0.4 of the way from Γ to Z: -1.30 -1.14 -1.10 -0.86 -0.74 -0.47 -0.40 -0.03 2.41 2.78 3.03 3.15 3.21 3.32 3.41 3.48
0.6 of the way from Γ to Z: -1.28 -1.10 -1.05 -0.94 -0.73 -0.56 -0.44 -0.06 2.28 2.73 2.99 3.18 3.24 3.37 3.42 3.53
0.8 of the way from Γ to Z: -1.25 -1.11 -1.00 -0.97 -0.72 -0.61 -0.46 -0.09 2.14 2.68 2.97 3.15 3.31 3.41 3.45 3.59
0.2 of the way from R to Γ: -1.27 -1.18 -1.03 -0.91 -0.74 -0.67 -0.51 -0.34 2.21 2.63 2.87 3.03 3.31 3.44 3.55 3.59
0.4 of the way from R to Γ: -1.26 -1.20 -1.01 -0.86 -0.77 -0.64 -0.53 -0.20 2.31 2.72 3.05 3.08 3.28 3.34 3.50 3.55
0.6 of the way from R to Γ: -1.23 -1.17 -0.99 -0.87 -0.73 -0.54 -0.50 -0.12 2.42 2.75 3.09 3.19 3.24 3.34 3.37 3.50
0.8 of the way from R to Γ: -1.27 -1.17 -1.08 -0.84 -0.71 -0.48 -0.33 -0.06 2.51 2.77 2.92 3.17 3.26 3.36 3.41 3.47
0.2 of the way from Γ to T: -1.27 -1.17 -1.08 -0.84 -0.71 -0.48 -0.33 -0.06 2.51 2.77 2.92 3.16 3.26 3.36 3.41 3.46
0.4 of the way from Γ to T: -1.23 -1.17 -0.99 -0.87 -0.73 -0.54 -0.50 -0.12 2.42 2.75 3.09 3.18 3.23 3.35 3.38 3.48
0.6 of the way from Γ to T: -1.26 -1.20 -1.01 -0.86 -0.77 -0.64 -0.53 -0.20 2.31 2.72 3.05 3.08 3.29 3.34 3.50 3.56
0.8 of the way from Γ to T: -1.27 -1.18 -1.03 -0.91 -0.74 -0.67 -0.51 -0.34 2.22 2.63 2.87 3.04 3.30 3.46 3.57 3.60
0.2 of the way from U to Γ: -1.25 -1.11 -1.00 -0.97 -0.72 -0.61 -0.46 -0.09 2.14 2.68 2.97 3.16 3.30 3.41 3.44 3.55
0.4 of the way from U to Γ: -1.28 -1.10 -1.05 -0.94 -0.73 -0.55 -0.44 -0.06 2.28 2.73 2.98 3.19 3.24 3.37 3.42 3.51
0.6 of the way from U to Γ: -1.30 -1.14 -1.10 -0.86 -0.74 -0.47 -0.40 -0.03 2.41 2.78 3.04 3.15 3.22 3.31 3.40 3.51
0.8 of the way from U to Γ: -1.32 -1.18 -1.09 -0.84 -0.72 -0.45 -0.30 -0.01 2.51 2.77 2.92 3.13 3.25 3.35 3.40 3.51
0.2 of the way from Γ to V: -1.32 -1.19 -1.08 -0.84 -0.74 -0.47 -0.25 -0.03 2.57 2.75 2.87 3.15 3.26 3.36 3.45 3.47
0.4 of the way from Γ to V: -1.27 -1.21 -1.07 -0.87 -0.78 -0.54 -0.23 -0.08 2.55 2.76 2.93 3.17 3.26 3.38 3.40 3.46
0.6 of the way from Γ to V: -1.28 -1.22 -1.05 -0.89 -0.82 -0.60 -0.27 -0.10 2.54 2.76 3.04 3.19 3.26 3.34 3.39 3.44
0.8 of the way from Γ to V: -1.34 -1.22 -1.06 -0.90 -0.80 -0.64 -0.37 -0.08 2.52 2.75 3.14 3.21 3.26 3.30 3.38 3.42
The density of states per eV and atom, smeared by 0.1 eV, against the energy in eV from the valence top. An orbital's share counts only what lies in the atoms' spheres. Energies with no states are left out. Columns: total, Cl p, As p, Ba d, Ba f.
-5.2: 0.15 0.04 0.00 0.00 0.00
-5.0: 0.59 0.17 0.01 0.00 0.00
-4.8: 0.60 0.18 0.01 0.00 0.00
-4.6: 0.92 0.29 0.01 0.00 0.00
-4.4: 1.23 0.41 0.01 0.01 0.00
-4.2: 1.55 0.52 0.02 0.01 0.00
-4.0: 1.56 0.52 0.03 0.01 0.00
-3.8: 1.27 0.42 0.03 0.01 0.00
-3.6: 1.14 0.39 0.03 0.01 0.00
-3.4: 1.35 0.49 0.03 0.01 0.00
-3.2: 1.41 0.52 0.04 0.01 0.00
-3.0: 1.69 0.64 0.04 0.01 0.00
-2.8: 1.14 0.43 0.04 0.00 0.00
-2.6: 0.41 0.15 0.02 0.00 0.00
-2.4: 0.20 0.02 0.05 0.00 0.00
-2.2: 0.15 0.01 0.05 0.00 0.00
-2.0: 0.10 0.00 0.04 0.00 0.00
-1.8: 0.22 0.01 0.08 0.00 0.00
-1.6: 0.19 0.01 0.07 0.00 0.00
-1.4: 0.30 0.01 0.11 0.00 0.00
-1.2: 0.31 0.01 0.12 0.00 0.00
-1.0: 0.29 0.01 0.12 0.00 0.00
-0.8: 0.25 0.00 0.11 0.00 0.00
-0.6: 0.25 0.00 0.11 0.00 0.00
-0.4: 0.20 0.00 0.09 0.00 0.00
-0.2: 0.08 0.00 0.04 0.00 0.00
0.0: 0.09 0.00 0.05 0.00 0.00
0.2: 0.01 0.00 0.00 0.00 0.00
2.2: 0.09 0.00 0.01 0.00 0.00
2.4: 0.06 0.00 0.00 0.00 0.00
2.6: 0.13 0.00 0.00 0.01 0.00
2.8: 0.18 0.00 0.01 0.01 0.00
3.0: 0.17 0.00 0.01 0.01 0.00
3.2: 0.33 0.01 0.01 0.03 0.00
3.4: 0.49 0.01 0.01 0.05 0.00
3.6: 0.73 0.02 0.01 0.09 0.00
3.8: 0.87 0.02 0.01 0.12 0.00
4.0: 0.81 0.02 0.01 0.13 0.00
4.2: 0.83 0.02 0.01 0.14 0.00
4.4: 0.96 0.02 0.01 0.17 0.00
4.6: 1.04 0.02 0.02 0.20 0.00
4.8: 1.05 0.02 0.02 0.21 0.01
5.0: 1.04 0.02 0.02 0.21 0.01
5.2: 0.99 0.02 0.02 0.20 0.01
5.4: 0.95 0.03 0.02 0.19 0.01
5.6: 0.91 0.03 0.02 0.18 0.01
5.8: 0.93 0.03 0.02 0.19 0.01
6.0: 1.02 0.04 0.02 0.22 0.01
6.2: 0.89 0.04 0.02 0.19 0.01
6.4: 0.81 0.04 0.02 0.15 0.02
6.6: 0.80 0.04 0.02 0.13 0.02
6.8: 0.72 0.03 0.02 0.09 0.03
7.0: 0.71 0.03 0.02 0.07 0.05
7.2: 0.76 0.03 0.02 0.05 0.08
7.4: 0.79 0.02 0.02 0.05 0.12

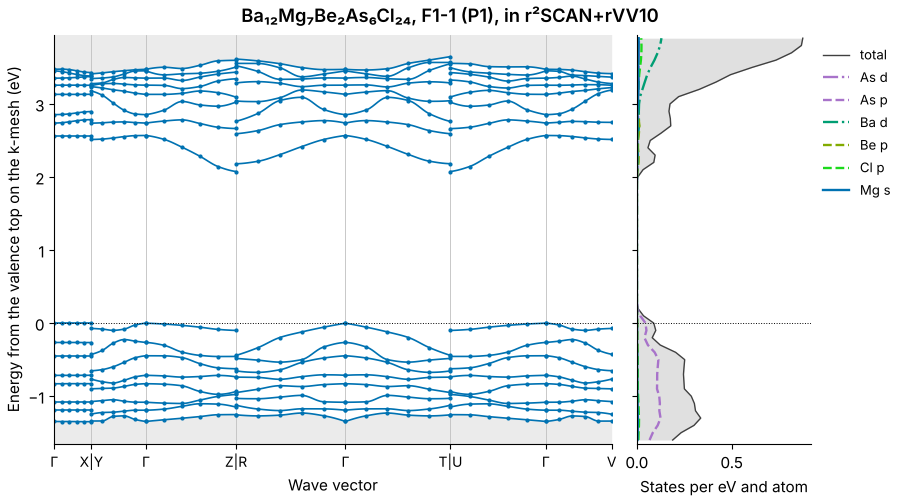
Bands and density of states of F1-1, in its cell of 51 atoms. The gap is 2.24 eV on the k-mesh, which misses an edge, and 2.08 eV along this path. On the mesh the valence top has most weight on As p, and the conduction bottom on Be p. Dots are calculated levels and lines join them in order of energy; only 16 bands round the valence top were kept, and any others lie in the grey areas.

F2-1, one ordering of polymorph F2, has 51 atoms in the cell that was calculated.
Its relaxation, from the learned potential's structure, with the volume in Å³/atom, the pressure in GPa, the largest force in eV/Å and the energy in meV/atom above the last step's:
28.386 +0.46 0.146 +7.27
28.958 -0.11 0.165 +7.54
28.603 +0.05 0.057 +6.52
28.646 +0.01 0.072 +6.54
28.623 +0.01 0.008 +6.48
28.623 0.00 0.142 +0.19
29.199 -0.54 0.145 +1.26
28.584 +0.06 0.015 0.00
Relaxed:
P1; a 7.198, b 11.781, c 17.414, α 82.5, β 84.7, γ 89.1
Ba 0.637 0.179 0.918
Ba 0.572 0.928 0.183
Ba 0.655 0.829 0.778
Ba 0.064 0.061 0.379
Ba 0.607 0.560 0.047
Ba 0.093 0.246 0.111
Ba 0.544 0.309 0.312
Ba 0.196 0.122 0.722
Ba 0.117 0.863 0.985
Ba 0.156 0.490 0.850
Ba 0.048 0.604 0.256
Ba 0.738 0.365 0.638
Mg 0.282 0.894 0.559
Mg 0.134 0.737 0.447
Mg 0.773 0.674 0.576
Mg 0.647 0.866 0.444
Mg 0.748 0.064 0.551
Mg 0.609 0.554 0.438
Mg 0.242 0.525 0.559
Be 0.114 0.366 0.470
Be 0.320 0.195 0.509
As 0.929 0.870 0.535
As 0.444 0.705 0.517
As 0.434 0.367 0.501
As 0.477 0.057 0.460
As 0.953 0.543 0.473
As 0.024 0.204 0.548
Cl 0.797 0.837 0.321
Cl 0.633 0.602 0.706
Cl 0.840 0.740 0.119
Cl 0.871 0.372 0.979
Cl 0.885 0.683 0.905
Cl 0.335 0.741 0.121
Cl 0.272 0.868 0.698
Cl 0.254 0.824 0.319
Cl 0.833 0.429 0.176
Cl 0.816 0.129 0.245
Cl 0.379 0.369 0.980
Cl 0.399 0.995 0.862
Cl 0.907 0.991 0.848
Cl 0.326 0.435 0.174
Cl 0.636 0.085 0.683
Cl 0.335 0.129 0.237
Cl 0.093 0.340 0.351
Cl 0.087 0.543 0.680
Cl 0.351 0.052 0.050
Cl 0.387 0.683 0.907
Cl 0.926 0.294 0.791
Cl 0.855 0.053 0.050
Cl 0.425 0.312 0.778
Cl 0.578 0.576 0.303
Ba has 7 to 9 As/Cl at 3.03–3.76 Å; Mg has 4 As/Cl at 2.33–2.74 Å; Be has 3 or 4 As/Cl at 2.15–2.42 Å.
By those neighbours, the Ba polyhedra share corners, edges and faces with one another and form a three-dimensional network; the Mg polyhedra share corners and edges with one another and form chains; the Be polyhedra share edges with one another and form isolated groups. All the bonds between cations and anions together form a three-dimensional network.

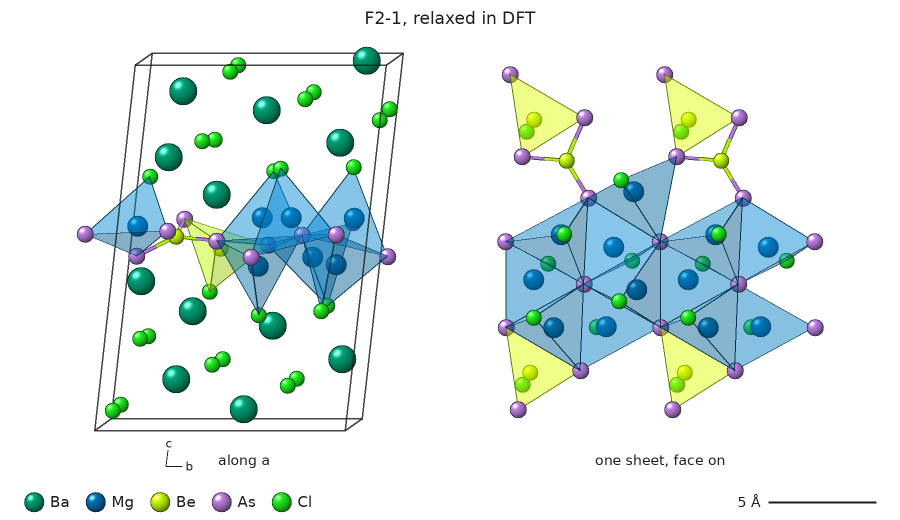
F2-1, relaxed in DFT, seen along a (left) and as one sheet, face on (right), with its conventional cell outlined. Polyhedra are drawn round Mg and Be where four to nine neighbours enclose it, and the bonds of Ba are left out.

Volume 28.58 Å³/atom. Energy +7.8 meV/atom above DFT's lowest, where the learned potential had +6.9 above its own lowest of these.
On the final k-mesh, 3×2×2, the largest force is 0.013 eV/Å.
The gap is 2.30 eV, and the smallest direct one 2.34 eV.
The valence top lies at k = (0.000, 0.000, 0.000) in the calculated cell's axes, and is, by the weights at the k-mesh's own edge, 87% As p, 4% Be p and 3% Mg p. Its inverse masses along x, y and z are 1.91, 2.82 and 0.00 per electron mass.
The conduction bottom lies at k = (0.333, 0.500, 0.500) in the calculated cell's axes, and is, by the weights at the k-mesh's own edge, 25% Ba d, 22% Be p, 13% As d, 12% As p and 6% Mg p. Its inverse masses along x, y and z are 0.39, 0.95 and 0.03 per electron mass.
The relaxation and the bands in r²SCAN+rVV10 took 11584 s on 16 CPU cores (AMD EPYC).
In our DFT code, on that code's own k-mesh, r²SCAN without rVV10 gives a gap of 2.33 eV and the hybrid with 26.2% exact exchange 3.60 eV. That share is 1/ε∞, with ε∞ = 3.81 from r²SCAN's linear response for F1-1, since this one's own ε∞ wasn't calculated. Adding the shift gives 3.57 eV.
The density of states per eV and atom, smeared by 0.1 eV, against the energy in eV from the valence top. An orbital's share counts only what lies in the atoms' spheres. Energies with no states are left out. Columns: total, Cl p, As p, Ba d.
-5.6: 0.08 0.02 0.00 0.00
-5.4: 0.24 0.07 0.01 0.00
-5.2: 0.51 0.16 0.01 0.00
-5.0: 0.83 0.26 0.01 0.00
-4.8: 1.08 0.35 0.01 0.01
-4.6: 1.57 0.52 0.01 0.01
-4.4: 1.75 0.60 0.01 0.01
-4.2: 1.41 0.49 0.01 0.01
-4.0: 1.14 0.41 0.01 0.01
-3.8: 1.30 0.47 0.02 0.01
-3.6: 1.62 0.60 0.04 0.01
-3.4: 1.39 0.52 0.04 0.01
-3.2: 1.29 0.49 0.04 0.01
-3.0: 0.57 0.20 0.04 0.00
-2.8: 0.19 0.03 0.04 0.00
-2.6: 0.10 0.01 0.03 0.00
-2.4: 0.08 0.00 0.03 0.00
-2.2: 0.14 0.00 0.05 0.00
-2.0: 0.14 0.01 0.05 0.00
-1.8: 0.24 0.01 0.09 0.00
-1.6: 0.28 0.01 0.10 0.00
-1.4: 0.28 0.01 0.10 0.00
-1.2: 0.26 0.01 0.10 0.00
-1.0: 0.33 0.01 0.14 0.00
-0.8: 0.30 0.01 0.13 0.00
-0.6: 0.20 0.00 0.09 0.00
-0.4: 0.21 0.00 0.10 0.00
-0.2: 0.08 0.00 0.04 0.00
0.0: 0.03 0.00 0.01 0.00
2.2: 0.06 0.00 0.00 0.00
2.4: 0.13 0.00 0.01 0.01
2.6: 0.10 0.00 0.00 0.01
2.8: 0.30 0.01 0.01 0.03
3.0: 0.44 0.01 0.01 0.05
3.2: 0.61 0.02 0.01 0.08
3.4: 0.84 0.02 0.01 0.12
3.6: 0.85 0.02 0.01 0.13
3.8: 0.84 0.02 0.01 0.13
4.0: 0.92 0.02 0.01 0.15
4.2: 1.00 0.02 0.01 0.18
4.4: 0.97 0.02 0.01 0.19
4.6: 1.10 0.02 0.02 0.22
4.8: 0.99 0.02 0.02 0.20

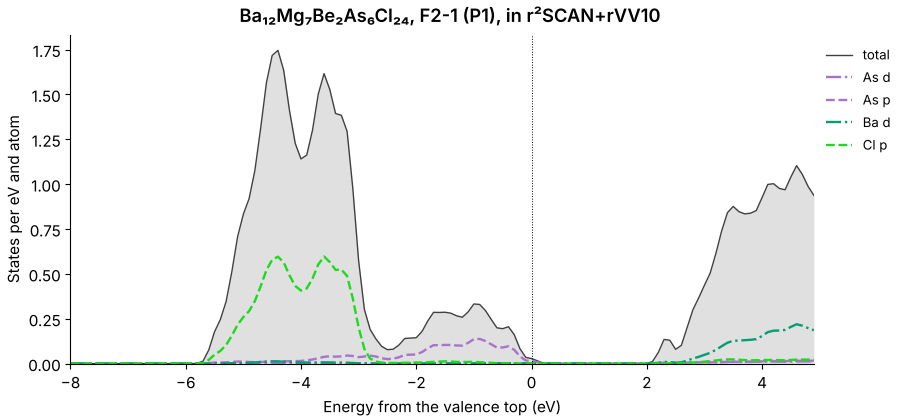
Density of states of F2-1, smeared by 0.1 eV. The gap on the k-mesh is 2.30 eV. The valence top has most weight on As p, and the conduction bottom on Ba d. No bands along a path were calculated for this cell of 51 atoms.

F3-1, one ordering of polymorph F3, has 51 atoms in the cell that was calculated.
Its relaxation, from the learned potential's structure, with the volume in Å³/atom, the pressure in GPa, the largest force in eV/Å and the energy in meV/atom above the last step's:
28.226 +0.46 0.168 +7.42
28.795 -0.14 0.178 +7.74
28.437 +0.04 0.062 +6.48
28.454 +0.02 0.046 +6.42
28.440 +0.06 0.013 +6.39
28.440 0.00 0.175 +0.31
29.012 -0.58 0.172 +1.38
28.436 +0.04 0.019 0.00
Relaxed:
P1; a 7.122, b 11.761, c 17.561, α 82.3, β 84.2, γ 88.9
Ba 0.665 0.189 0.926
Ba 0.603 0.936 0.185
Ba 0.699 0.847 0.776
Ba 0.100 0.062 0.376
Ba 0.625 0.574 0.044
Ba 0.121 0.260 0.109
Ba 0.594 0.317 0.303
Ba 0.242 0.145 0.720
Ba 0.149 0.874 0.983
Ba 0.172 0.505 0.840
Ba 0.064 0.618 0.258
Ba 0.778 0.380 0.650
Mg 0.333 0.900 0.561
Mg 0.202 0.738 0.456
Mg 0.833 0.685 0.574
Mg 0.691 0.862 0.449
Mg 0.798 0.083 0.547
Mg 0.643 0.569 0.441
Mg 0.264 0.436 0.531
Be 0.930 0.365 0.460
Be 0.393 0.209 0.497
As 0.981 0.883 0.534
As 0.996 0.557 0.468
As 0.593 0.351 0.490
As 0.527 0.057 0.458
As 0.489 0.700 0.534
As 0.087 0.227 0.538
Cl 0.834 0.843 0.322
Cl 0.809 0.616 0.713
Cl 0.865 0.751 0.117
Cl 0.895 0.388 0.977
Cl 0.913 0.698 0.906
Cl 0.358 0.753 0.121
Cl 0.852 0.130 0.240
Cl 0.300 0.828 0.325
Cl 0.858 0.446 0.168
Cl 0.688 0.103 0.679
Cl 0.395 0.388 0.978
Cl 0.436 0.010 0.860
Cl 0.947 0.005 0.846
Cl 0.347 0.446 0.179
Cl 0.312 0.887 0.699
Cl 0.365 0.143 0.235
Cl 0.019 0.342 0.346
Cl 0.218 0.459 0.663
Cl 0.380 0.060 0.052
Cl 0.417 0.695 0.898
Cl 0.960 0.297 0.800
Cl 0.888 0.061 0.051
Cl 0.474 0.320 0.790
Cl 0.604 0.585 0.307
Ba has 7 to 9 As/Cl at 3.01–3.81 Å (uncounted ones from 3.70); Mg has 4 As/Cl at 2.36–2.76 Å; Be has 3 or 4 As/Cl at 2.10–2.41 Å.
By those neighbours, the Ba polyhedra share corners, edges and faces with one another and form a three-dimensional network; the Mg polyhedra share corners and edges with one another and form sheets; the Be polyhedra share corners with one another and form chains. All the bonds between cations and anions together form a three-dimensional network.

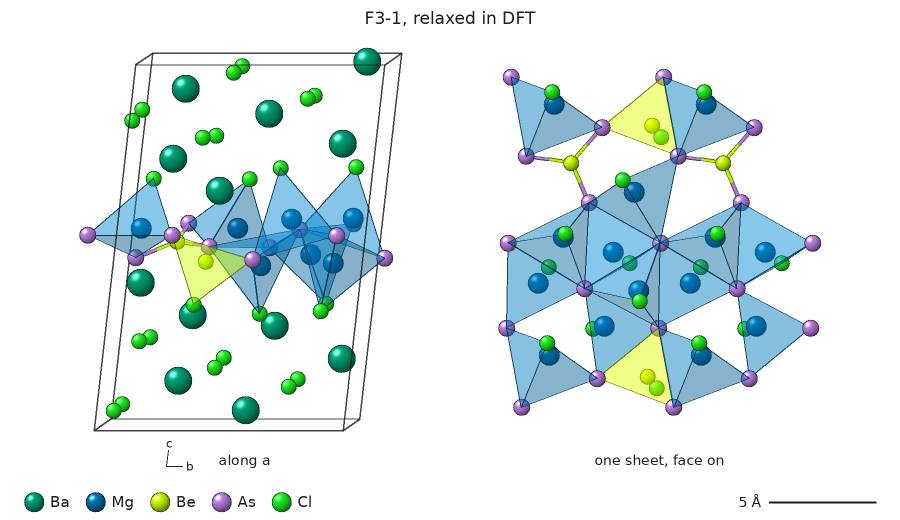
F3-1, relaxed in DFT, seen along a (left) and as one sheet, face on (right), with its conventional cell outlined. Polyhedra are drawn round Mg and Be where four to nine neighbours enclose it, and the bonds of Ba are left out.

Volume 28.44 Å³/atom. Energy +8.9 meV/atom above DFT's lowest, where the learned potential had +8.0 above its own lowest of these.
On the final k-mesh, 4×2×2, the largest force is 0.018 eV/Å.
The gap is 2.08 eV, and the smallest direct one 2.33 eV.
The valence top lies at k = (0.000, 0.000, 0.000) in the calculated cell's axes, and is, by the weights at the k-mesh's own edge, 89% As p and 3% Be p. Its inverse masses along x, y and z are 1.71, 3.15 and 0.00 per electron mass.
The conduction bottom lies at k = (0.500, 0.000, 0.500) in the calculated cell's axes, and is, by the weights at the k-mesh's own edge, 25% Be p, 23% Ba d, 13% As d, 13% As p and 4% Mg s. Its inverse masses along x, y and z are 1.33, 0.32 and 0.02 per electron mass.
The relaxation and the bands in r²SCAN+rVV10 took 17240 s on 16 CPU cores (AMD EPYC).
In our DFT code, on that code's own k-mesh, r²SCAN without rVV10 gives a gap of 2.19 eV and the hybrid with 26.2% exact exchange 3.46 eV. That share is 1/ε∞, with ε∞ = 3.81 from r²SCAN's linear response for F1-1, since this one's own ε∞ wasn't calculated. Adding the shift gives 3.35 eV.
The density of states per eV and atom, smeared by 0.1 eV, against the energy in eV from the valence top. An orbital's share counts only what lies in the atoms' spheres. Energies with no states are left out. Columns: total, Cl p, As p, Ba d.
-6.0: 0.01 0.00 0.00 0.00
-5.8: 0.13 0.04 0.01 0.00
-5.6: 0.11 0.03 0.00 0.00
-5.4: 0.29 0.09 0.00 0.00
-5.2: 0.72 0.22 0.01 0.00
-5.0: 0.97 0.31 0.01 0.00
-4.8: 1.22 0.40 0.01 0.01
-4.6: 1.65 0.56 0.01 0.01
-4.4: 1.53 0.53 0.01 0.01
-4.2: 1.31 0.46 0.02 0.01
-4.0: 1.31 0.46 0.03 0.01
-3.8: 1.30 0.48 0.02 0.01
-3.6: 1.08 0.40 0.03 0.00
-3.4: 1.54 0.58 0.04 0.01
-3.2: 1.24 0.46 0.05 0.00
-3.0: 0.46 0.15 0.04 0.00
-2.8: 0.16 0.02 0.04 0.00
-2.6: 0.11 0.01 0.03 0.00
-2.4: 0.12 0.01 0.04 0.00
-2.2: 0.14 0.01 0.05 0.00
-2.0: 0.17 0.01 0.06 0.00
-1.8: 0.18 0.01 0.06 0.00
-1.6: 0.24 0.01 0.09 0.00
-1.4: 0.29 0.01 0.11 0.00
-1.2: 0.31 0.01 0.12 0.00
-1.0: 0.35 0.01 0.14 0.00
-0.8: 0.28 0.01 0.12 0.00
-0.6: 0.21 0.00 0.10 0.00
-0.4: 0.12 0.00 0.06 0.00
-0.2: 0.07 0.00 0.04 0.00
0.0: 0.03 0.00 0.02 0.00
2.0: 0.03 0.00 0.00 0.00
2.2: 0.12 0.00 0.00 0.01
2.4: 0.11 0.00 0.00 0.01
2.6: 0.16 0.00 0.00 0.01
2.8: 0.28 0.01 0.01 0.03
3.0: 0.52 0.01 0.01 0.06
3.2: 0.78 0.02 0.01 0.10
3.4: 0.85 0.02 0.01 0.12
3.6: 0.79 0.02 0.01 0.12
3.8: 0.82 0.02 0.01 0.14
4.0: 0.93 0.02 0.01 0.16
4.2: 0.99 0.02 0.01 0.18
4.4: 1.04 0.02 0.02 0.21
4.6: 1.11 0.02 0.02 0.22
4.8: 1.00 0.02 0.02 0.20

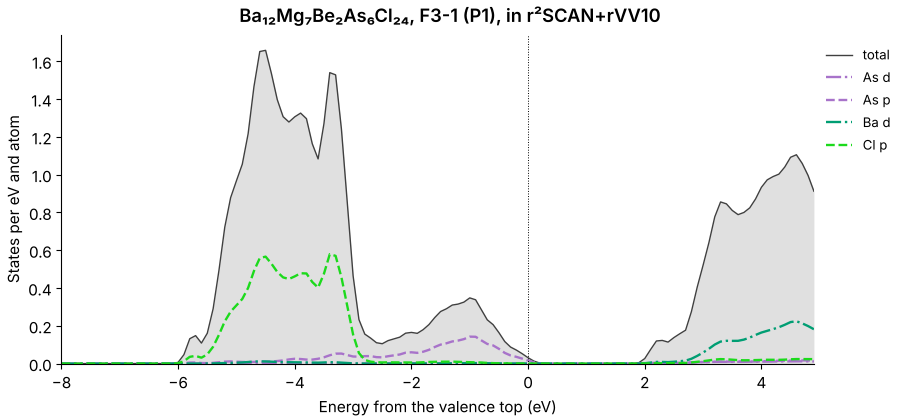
Density of states of F3-1, smeared by 0.1 eV. The gap on the k-mesh is 2.08 eV. The valence top has most weight on As p, and the conduction bottom on Be p. No bands along a path were calculated for this cell of 51 atoms.

S10, an ordered state, has 51 atoms in the cell that was calculated.
Its relaxation, from the learned potential's structure, with the volume in Å³/atom, the pressure in GPa, the largest force in eV/Å and the energy in meV/atom above the last step's:
28.135 +0.46 0.171 +5.07
28.701 -0.17 0.175 +5.34
28.348 +0.05 0.031 +4.32
28.348 +0.03 0.175 +0.41
28.919 -0.56 0.164 +1.38
28.357 +0.06 0.029 0.00
Relaxed:
P1; a 7.137, b 11.670, c 17.439, α 86.7, β 85.9, γ 90.0
Ba 0.640 0.176 0.915
Ba 0.598 0.952 0.170
Ba 0.657 0.803 0.772
Ba 0.093 0.083 0.380
Ba 0.612 0.569 0.047
Ba 0.106 0.263 0.109
Ba 0.587 0.334 0.304
Ba 0.182 0.074 0.715
Ba 0.130 0.863 0.981
Ba 0.137 0.491 0.845
Ba 0.076 0.630 0.264
Ba 0.701 0.366 0.663
Mg 0.215 0.722 0.601
Mg 0.896 0.775 0.491
Mg 0.555 0.887 0.400
Mg 0.801 0.075 0.555
Mg 0.919 0.403 0.465
Mg 0.461 0.604 0.450
Mg 0.238 0.439 0.563
Be 0.375 0.941 0.523
Be 0.375 0.237 0.501
As 0.074 0.927 0.556
As 0.093 0.597 0.474
As 0.555 0.392 0.490
As 0.531 0.089 0.456
As 0.546 0.778 0.533
As 0.074 0.243 0.554
Cl 0.859 0.859 0.340
Cl 0.853 0.584 0.720
Cl 0.349 0.755 0.119
Cl 0.873 0.375 0.978
Cl 0.882 0.682 0.914
Cl 0.349 0.152 0.236
Cl 0.332 0.530 0.674
Cl 0.326 0.863 0.311
Cl 0.848 0.455 0.172
Cl 0.643 0.073 0.680
Cl 0.375 0.375 0.978
Cl 0.403 0.982 0.856
Cl 0.901 0.977 0.847
Cl 0.342 0.455 0.181
Cl 0.232 0.793 0.731
Cl 0.842 0.134 0.240
Cl 0.028 0.354 0.338
Cl 0.366 0.063 0.046
Cl 0.874 0.063 0.043
Cl 0.398 0.674 0.908
Cl 0.937 0.273 0.789
Cl 0.863 0.756 0.125
Cl 0.405 0.284 0.786
Cl 0.602 0.608 0.320
Ba has 7 to 9 As/Cl at 3.00–3.79 Å (uncounted ones from 3.72); Mg has 4 or 5 As/Cl at 2.36–2.90 Å; Be has 3 As at 2.19–2.28 Å.
By those neighbours, the Ba polyhedra share corners, edges and faces with one another and form a three-dimensional network; the Mg polyhedra share corners and edges with one another and form sheets; the Be polyhedra share corners with one another and form isolated groups. All the bonds between cations and anions together form a three-dimensional network.

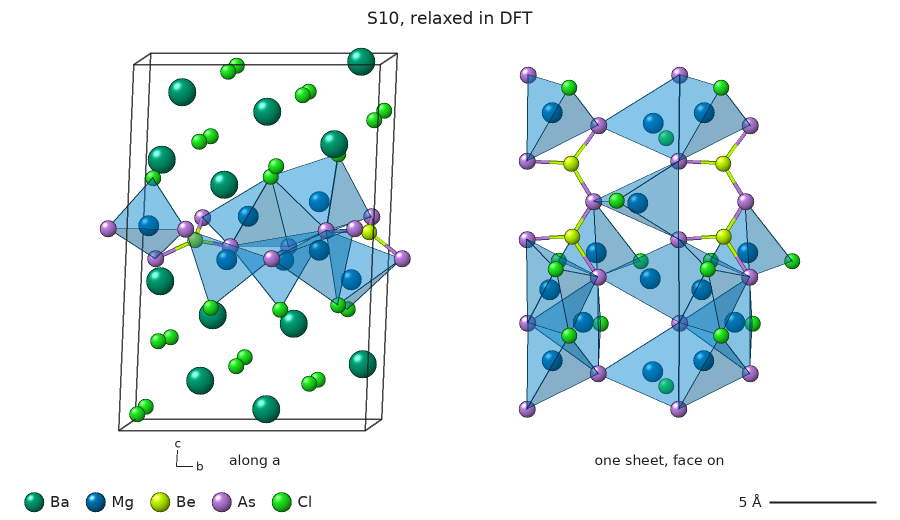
S10, relaxed in DFT, seen along a (left) and as one sheet, face on (right), with its conventional cell outlined. Polyhedra are drawn round Mg, and the bonds of Ba are left out.

Volume 28.36 Å³/atom. Energy +10.9 meV/atom above DFT's lowest, where the learned potential had +10.3 above its own lowest of these.
On the final k-mesh, 3×2×2, the largest force is 0.027 eV/Å.
The gap is 2.20 eV, and the smallest direct one 2.33 eV.
The valence top lies at k = (0.000, 0.000, 0.000) in the calculated cell's axes, and is, by the weights at the k-mesh's own edge, 85% As p, 4% Be p and 3% Mg p. Its inverse masses along x, y and z are 0.29, 2.09 and 0.00 per electron mass.
The conduction bottom lies at k = (0.000, 0.500, 0.000) in the calculated cell's axes, and is, by the weights at the k-mesh's own edge, 27% Be p, 21% Ba d, 12% As p, 11% As d and 8% Cl p. Its inverse masses along x, y and z are 1.39, 0.81 and 0.17 per electron mass.
The relaxation and the bands in r²SCAN+rVV10 took 8960 s on 16 CPU cores (AMD EPYC).
In our DFT code, on that code's own k-mesh, r²SCAN without rVV10 gives a gap of 2.24 eV and the hybrid with 26.2% exact exchange 3.51 eV. That share is 1/ε∞, with ε∞ = 3.81 from r²SCAN's linear response for F1-1, since this one's own ε∞ wasn't calculated. Adding the shift gives 3.48 eV.
The density of states per eV and atom, smeared by 0.1 eV, against the energy in eV from the valence top. An orbital's share counts only what lies in the atoms' spheres. Energies with no states are left out. Columns: total, Cl p, As p, Ba d.
-6.2: 0.01 0.00 0.00 0.00
-6.0: 0.05 0.02 0.00 0.00
-5.8: 0.07 0.02 0.00 0.00
-5.6: 0.07 0.02 0.00 0.00
-5.4: 0.29 0.09 0.00 0.00
-5.2: 0.67 0.21 0.01 0.00
-5.0: 0.58 0.19 0.01 0.00
-4.8: 0.77 0.25 0.01 0.00
-4.6: 1.26 0.42 0.01 0.01
-4.4: 1.50 0.51 0.01 0.01
-4.2: 1.43 0.49 0.01 0.01
-4.0: 1.20 0.41 0.02 0.01
-3.8: 1.23 0.42 0.04 0.01
-3.6: 1.38 0.49 0.04 0.01
-3.4: 1.62 0.61 0.03 0.01
-3.2: 1.60 0.62 0.03 0.01
-3.0: 0.89 0.32 0.05 0.00
-2.8: 0.31 0.09 0.04 0.00
-2.6: 0.10 0.01 0.03 0.00
-2.4: 0.17 0.01 0.06 0.00
-2.2: 0.14 0.01 0.04 0.00
-2.0: 0.13 0.01 0.05 0.00
-1.8: 0.24 0.01 0.08 0.00
-1.6: 0.27 0.01 0.10 0.00
-1.4: 0.25 0.01 0.10 0.00
-1.2: 0.29 0.01 0.11 0.00
-1.0: 0.24 0.01 0.10 0.00
-0.8: 0.31 0.01 0.13 0.00
-0.6: 0.25 0.00 0.11 0.00
-0.4: 0.17 0.00 0.08 0.00
-0.2: 0.10 0.00 0.05 0.00
0.0: 0.07 0.00 0.03 0.00
2.2: 0.11 0.00 0.00 0.01
2.4: 0.14 0.00 0.01 0.01
2.6: 0.11 0.00 0.00 0.01
2.8: 0.15 0.00 0.01 0.01
3.0: 0.37 0.01 0.01 0.04
3.2: 0.58 0.01 0.01 0.07
3.4: 0.72 0.02 0.01 0.09
3.6: 0.84 0.02 0.01 0.12
3.8: 0.82 0.02 0.01 0.13
4.0: 0.86 0.02 0.01 0.15
4.2: 0.95 0.02 0.01 0.17
4.4: 1.02 0.02 0.01 0.19
4.6: 1.02 0.02 0.02 0.20
4.8: 1.04 0.02 0.02 0.21
5.0: 0.99 0.02 0.02 0.20

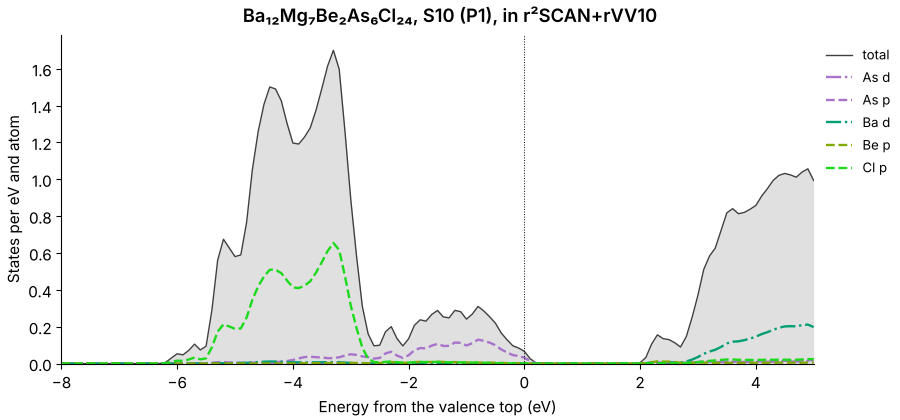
Density of states of S10, smeared by 0.1 eV. The gap on the k-mesh is 2.20 eV. The valence top has most weight on As p, and the conduction bottom on Be p. No bands along a path were calculated for this cell of 51 atoms.

S11, an ordered state, has 51 atoms in the cell that was calculated.
Its relaxation, from the learned potential's structure, with the volume in Å³/atom, the pressure in GPa, the largest force in eV/Å and the energy in meV/atom above the last step's:
28.398 +0.45 0.176 +7.22
28.969 -0.15 0.191 +7.58
28.565 +0.08 0.065 +6.32
28.621 +0.03 0.025 +6.25
28.621 -0.01 0.162 +0.36
29.197 -0.61 0.163 +1.45
28.620 +0.04 0.027 0.00
Relaxed:
P1; a 7.135, b 11.729, c 17.666, α 83.4, β 83.8, γ 89.9
Ba 0.708 0.170 0.905
Ba 0.633 0.929 0.171
Ba 0.760 0.808 0.759
Ba 0.052 0.053 0.362
Ba 0.674 0.558 0.034
Ba 0.160 0.241 0.095
Ba 0.594 0.302 0.293
Ba 0.252 0.112 0.714
Ba 0.193 0.857 0.973
Ba 0.225 0.487 0.840
Ba 0.118 0.589 0.242
Ba 0.767 0.382 0.637
Mg 0.202 0.862 0.581
Mg 0.085 0.730 0.445
Mg 0.568 0.945 0.478
Mg 0.908 0.067 0.555
Mg 0.042 0.360 0.462
Mg 0.508 0.528 0.453
Mg 0.293 0.568 0.613
Be 0.713 0.700 0.509
Be 0.462 0.224 0.518
As 0.860 0.849 0.543
As 0.864 0.555 0.462
As 0.307 0.373 0.556
As 0.281 0.071 0.522
As 0.403 0.725 0.503
As 0.753 0.215 0.466
Cl 0.663 0.927 0.346
Cl 0.523 0.584 0.703
Cl 0.905 0.737 0.115
Cl 0.937 0.366 0.970
Cl 0.957 0.677 0.899
Cl 0.400 0.736 0.113
Cl 0.864 0.134 0.218
Cl 0.158 0.816 0.312
Cl 0.880 0.429 0.167
Cl 0.796 0.091 0.683
Cl 0.448 0.365 0.966
Cl 0.479 0.981 0.840
Cl 0.973 0.983 0.848
Cl 0.388 0.427 0.156
Cl 0.228 0.843 0.713
Cl 0.365 0.116 0.230
Cl 0.153 0.330 0.332
Cl 0.008 0.583 0.695
Cl 0.423 0.047 0.037
Cl 0.467 0.678 0.898
Cl 0.992 0.299 0.777
Cl 0.922 0.045 0.038
Cl 0.484 0.292 0.777
Cl 0.496 0.557 0.317
Ba has 7 to 9 As/Cl at 3.03–3.79 Å (uncounted ones from 3.87); Mg has 4 As/Cl at 2.35–2.80 Å; Be has 3 As at 2.19–2.24 Å.
By those neighbours, the Ba polyhedra share corners, edges and faces with one another and form a three-dimensional network; the Mg polyhedra share corners and edges with one another and form sheets; no two Be share an anion. All the bonds between cations and anions together form a three-dimensional network.

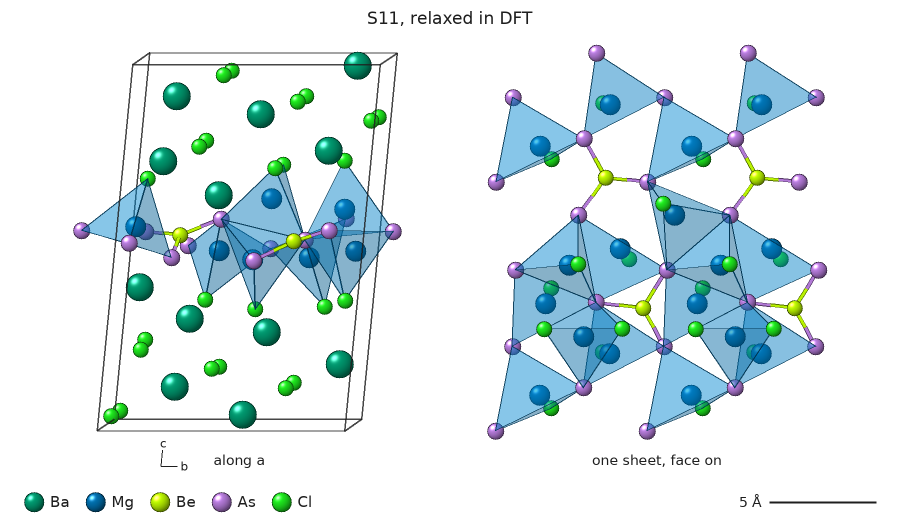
S11, relaxed in DFT, seen along a (left) and as one sheet, face on (right), with its conventional cell outlined. Polyhedra are drawn round Mg, and the bonds of Ba are left out.

Volume 28.62 Å³/atom. Energy +11.0 meV/atom above DFT's lowest, where the learned potential had +10.4 above its own lowest of these.
On the final k-mesh, 4×2×2, the largest force is 0.029 eV/Å.
The gap is 2.29 eV, and the smallest direct one 2.41 eV.
The valence top lies at k = (0.000, 0.000, 0.500) in the calculated cell's axes, and is, by the weights at the k-mesh's own edge, 87% As p, 5% Be p and 3% Mg p. Its inverse masses along x, y and z are 1.67, 2.54 and 0.00 per electron mass.
The conduction bottom lies at k = (0.500, 0.500, 0.500) in the calculated cell's axes, and is, by the weights at the k-mesh's own edge, 26% Be p, 25% Ba d, 13% As d, 8% As p and 6% Mg s. Its inverse masses along x, y and z are -0.85, 0.33 and 0.00 per electron mass.
The relaxation and the bands in r²SCAN+rVV10 took 15190 s on 16 CPU cores (Intel(R) Xeon(R) Processor @ 2.80GHz).
In our DFT code, on that code's own k-mesh, r²SCAN without rVV10 gives a gap of 2.33 eV and the hybrid with 26.2% exact exchange 3.61 eV. That share is 1/ε∞, with ε∞ = 3.81 from r²SCAN's linear response for F1-1, since this one's own ε∞ wasn't calculated. Adding the shift gives 3.57 eV.
The density of states per eV and atom, smeared by 0.1 eV, against the energy in eV from the valence top. An orbital's share counts only what lies in the atoms' spheres. Energies with no states are left out. Columns: total, Cl p, As p, Ba d.
-5.8: 0.02 0.01 0.00 0.00
-5.6: 0.08 0.02 0.00 0.00
-5.4: 0.24 0.07 0.00 0.00
-5.2: 0.45 0.13 0.01 0.00
-5.0: 0.89 0.28 0.01 0.00
-4.8: 1.18 0.39 0.01 0.01
-4.6: 1.49 0.50 0.01 0.01
-4.4: 1.60 0.54 0.01 0.01
-4.2: 1.34 0.47 0.01 0.01
-4.0: 1.29 0.45 0.02 0.01
-3.8: 1.43 0.52 0.03 0.01
-3.6: 1.28 0.47 0.03 0.01
-3.4: 1.55 0.59 0.04 0.01
-3.2: 1.33 0.51 0.04 0.01
-3.0: 0.61 0.21 0.04 0.00
-2.8: 0.17 0.03 0.03 0.00
-2.6: 0.13 0.01 0.04 0.00
-2.4: 0.13 0.01 0.04 0.00
-2.2: 0.15 0.01 0.05 0.00
-2.0: 0.14 0.00 0.05 0.00
-1.8: 0.22 0.01 0.07 0.00
-1.6: 0.22 0.01 0.08 0.00
-1.4: 0.28 0.01 0.10 0.00
-1.2: 0.27 0.01 0.10 0.00
-1.0: 0.32 0.01 0.13 0.00
-0.8: 0.24 0.00 0.10 0.00
-0.6: 0.22 0.00 0.10 0.00
-0.4: 0.22 0.00 0.10 0.00
-0.2: 0.13 0.00 0.06 0.00
0.0: 0.04 0.00 0.02 0.00
2.2: 0.05 0.00 0.00 0.00
2.4: 0.17 0.00 0.01 0.01
2.6: 0.19 0.00 0.01 0.01
2.8: 0.23 0.00 0.01 0.02
3.0: 0.36 0.01 0.01 0.04
3.2: 0.64 0.02 0.01 0.08
3.4: 0.83 0.02 0.01 0.11
3.6: 0.83 0.02 0.01 0.12
3.8: 0.81 0.02 0.01 0.13
4.0: 0.92 0.02 0.01 0.16
4.2: 0.97 0.02 0.01 0.18
4.4: 1.06 0.02 0.02 0.20
4.6: 1.11 0.02 0.02 0.22
4.8: 1.02 0.02 0.02 0.21

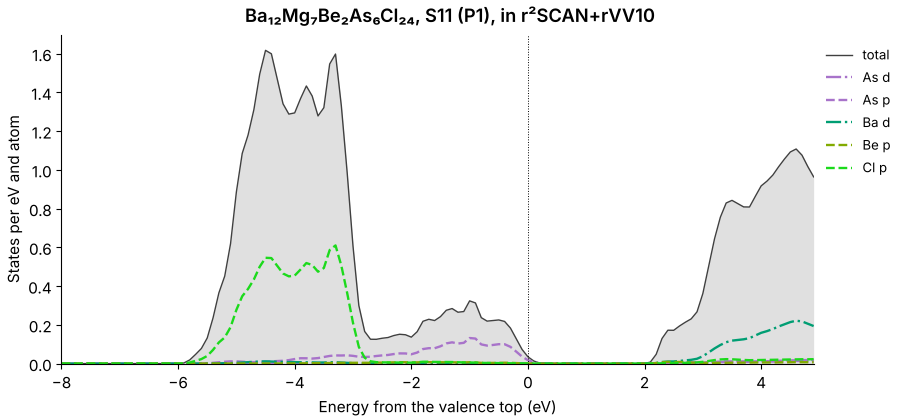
Density of states of S11, smeared by 0.1 eV. The gap on the k-mesh is 2.29 eV. The valence top has most weight on As p, and the conduction bottom on Be p. No bands along a path were calculated for this cell of 51 atoms.

S12, an ordered state, has 51 atoms in the cell that was calculated.
Its relaxation, from the learned potential's structure, with the volume in Å³/atom, the pressure in GPa, the largest force in eV/Å and the energy in meV/atom above the last step's:
28.593 +0.41 0.121 +2.39
29.169 -0.24 0.123 +2.72
28.814 +0.02 0.038 +1.73
28.814 +0.01 0.128 +0.27
29.394 -0.62 0.127 +1.42
28.814 +0.05 0.020 0.00
Relaxed:
P1; a 7.106, b 11.577, c 18.235, α 79.9, β 84.3, γ 88.7
Ba 0.653 0.226 0.919
Ba 0.586 0.958 0.187
Ba 0.699 0.880 0.762
Ba 0.033 0.035 0.378
Ba 0.628 0.605 0.035
Ba 0.104 0.275 0.107
Ba 0.541 0.348 0.293
Ba 0.196 0.191 0.724
Ba 0.144 0.915 0.975
Ba 0.173 0.553 0.851
Ba 0.074 0.639 0.225
Ba 0.730 0.481 0.664
Mg 0.252 0.957 0.567
Mg 0.303 0.692 0.420
Mg 0.247 0.660 0.607
Mg 0.727 0.812 0.499
Mg 0.850 0.144 0.566
Mg 0.797 0.531 0.424
Mg 0.375 0.417 0.497
Be 0.026 0.326 0.448
Be 0.512 0.147 0.508
As 0.093 0.806 0.507
As 0.157 0.489 0.388
As 0.707 0.297 0.456
As 0.612 0.981 0.572
As 0.555 0.612 0.515
As 0.201 0.185 0.508
Cl 0.698 0.887 0.361
Cl 0.442 0.677 0.710
Cl 0.852 0.787 0.107
Cl 0.889 0.415 0.979
Cl 0.906 0.741 0.906
Cl 0.362 0.783 0.107
Cl 0.818 0.154 0.241
Cl 0.251 0.829 0.298
Cl 0.839 0.460 0.165
Cl 0.767 0.205 0.682
Cl 0.389 0.415 0.979
Cl 0.426 0.049 0.845
Cl 0.918 0.049 0.852
Cl 0.339 0.467 0.160
Cl 0.117 0.947 0.695
Cl 0.318 0.150 0.247
Cl 0.957 0.666 0.713
Cl 0.174 0.442 0.619
Cl 0.376 0.090 0.049
Cl 0.418 0.739 0.902
Cl 0.943 0.364 0.801
Cl 0.870 0.092 0.051
Cl 0.438 0.366 0.788
Cl 0.664 0.606 0.306
Ba has 6 to 8 As/Cl at 3.02–3.61 Å; Mg has 4 or 5 As/Cl at 2.37–2.94 Å; Be has 3 As at 2.19–2.28 Å.
By those neighbours, the Ba polyhedra share corners, edges and faces with one another and form sheets; the Mg polyhedra share corners and edges with one another and form sheets; the Be polyhedra share corners with one another and form chains. All the bonds between cations and anions together form a three-dimensional network.

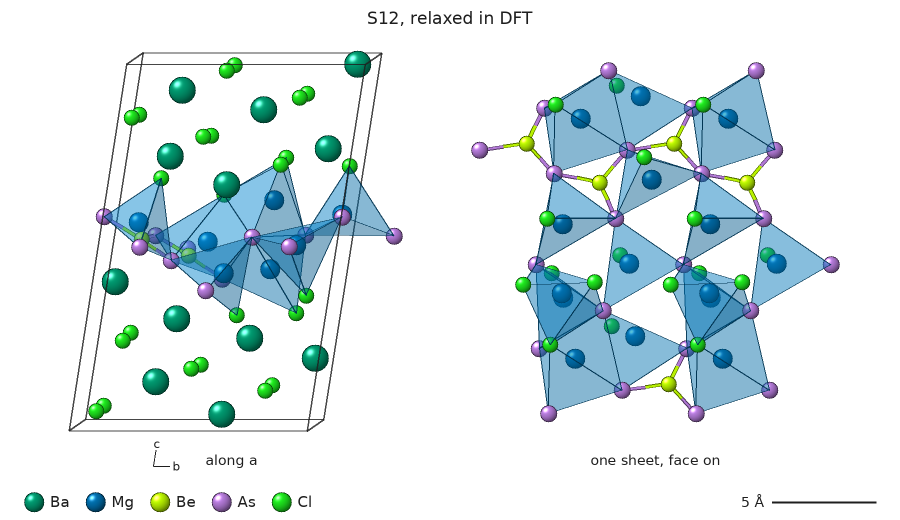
S12, relaxed in DFT, seen along a (left) and as one sheet, face on (right), with its conventional cell outlined. Polyhedra are drawn round Mg, and the bonds of Ba are left out.

Volume 28.81 Å³/atom. Energy +13.6 meV/atom above DFT's lowest, where the learned potential had +11.4 above its own lowest of these.
On the final k-mesh, 4×2×2, the largest force is 0.019 eV/Å.
The gap is 1.95 eV, and direct to within 0.005 eV.
The valence top lies at k = (0.000, 0.000, 0.000) in the calculated cell's axes, and is, by the weights at the k-mesh's own edge, 87% As p and 3% Mg p. Its inverse masses along x, y and z are 1.83, 0.30 and 0.01 per electron mass.
The conduction bottom lies at k = (0.000, 0.000, 0.500) in the calculated cell's axes, and is, by the weights at the k-mesh's own edge, 40% Be p, 13% As d, 13% As p, 10% Ba d and 7% Mg s. Its inverse masses along x, y and z are 1.84, 0.37 and 0.01 per electron mass.
The relaxation and the bands in r²SCAN+rVV10 took 10647 s on 16 CPU cores (AMD EPYC).
In our DFT code, on that code's own k-mesh, r²SCAN without rVV10 gives a gap of 1.99 eV and the hybrid with 26.2% exact exchange 3.23 eV. That share is 1/ε∞, with ε∞ = 3.81 from r²SCAN's linear response for F1-1, since this one's own ε∞ wasn't calculated. Adding the shift gives 3.19 eV.
The density of states per eV and atom, smeared by 0.1 eV, against the energy in eV from the valence top. An orbital's share counts only what lies in the atoms' spheres. Energies with no states are left out. Columns: total, Cl p, As p, Ba d.
-5.8: 0.01 0.00 0.00 0.00
-5.6: 0.13 0.04 0.00 0.00
-5.4: 0.17 0.05 0.00 0.00
-5.2: 0.38 0.11 0.01 0.00
-5.0: 0.65 0.20 0.01 0.00
-4.8: 1.05 0.33 0.01 0.01
-4.6: 1.56 0.51 0.02 0.01
-4.4: 1.70 0.56 0.02 0.01
-4.2: 1.54 0.53 0.02 0.01
-4.0: 1.28 0.45 0.02 0.01
-3.8: 1.18 0.43 0.02 0.01
-3.6: 1.32 0.49 0.02 0.01
-3.4: 1.47 0.56 0.03 0.01
-3.2: 1.44 0.56 0.03 0.01
-3.0: 0.70 0.28 0.01 0.00
-2.8: 0.22 0.05 0.03 0.00
-2.6: 0.18 0.01 0.05 0.00
-2.4: 0.15 0.01 0.05 0.00
-2.2: 0.17 0.01 0.06 0.00
-2.0: 0.18 0.01 0.06 0.00
-1.8: 0.21 0.01 0.07 0.00
-1.6: 0.23 0.01 0.08 0.00
-1.4: 0.17 0.00 0.07 0.00
-1.2: 0.23 0.01 0.09 0.00
-1.0: 0.33 0.01 0.13 0.00
-0.8: 0.34 0.01 0.14 0.00
-0.6: 0.29 0.01 0.13 0.00
-0.4: 0.18 0.00 0.08 0.00
-0.2: 0.09 0.00 0.04 0.00
0.0: 0.11 0.00 0.05 0.00
0.2: 0.01 0.00 0.00 0.00
1.8: 0.01 0.00 0.00 0.00
2.0: 0.05 0.00 0.00 0.00
2.2: 0.08 0.00 0.00 0.00
2.4: 0.05 0.00 0.00 0.00
2.6: 0.13 0.00 0.00 0.01
2.8: 0.29 0.01 0.01 0.02
3.0: 0.39 0.01 0.01 0.04
3.2: 0.58 0.02 0.01 0.07
3.4: 0.75 0.02 0.01 0.10
3.6: 0.79 0.02 0.01 0.11
3.8: 0.85 0.02 0.01 0.13
4.0: 0.89 0.02 0.01 0.15
4.2: 0.96 0.02 0.01 0.17
4.4: 1.02 0.02 0.01 0.19
4.6: 1.03 0.02 0.01 0.20
4.8: 1.04 0.02 0.01 0.21
5.0: 0.88 0.02 0.01 0.18

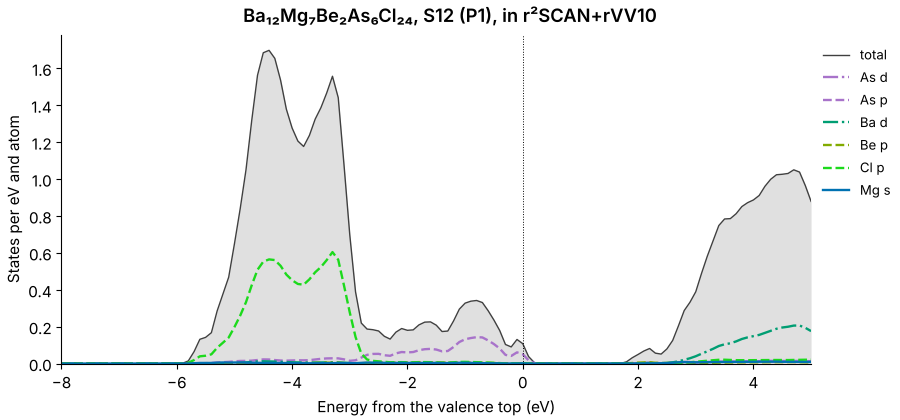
Density of states of S12, smeared by 0.1 eV. The gap on the k-mesh is 1.95 eV. The valence top has most weight on As p, and the conduction bottom on Be p. No bands along a path were calculated for this cell of 51 atoms.

S34, an ordered state, has 51 atoms in the cell that was calculated.
Its relaxation, from the learned potential's structure, with the volume in Å³/atom, the pressure in GPa, the largest force in eV/Å and the energy in meV/atom above the last step's:
26.416 +0.48 0.092 +0.54
26.948 -0.26 0.094 +0.65
26.666 +0.04 0.024 0.00
Relaxed:
P1; a 9.000, b 9.155, c 18.854, α 86.7, β 87.0, γ 61.3
Ba 0.591 0.823 0.186
Ba 0.525 0.270 0.808
Ba 0.021 0.758 0.807
Ba 0.078 0.324 0.185
Ba 0.798 0.524 0.692
Ba 0.078 0.822 0.304
Ba 0.304 0.537 0.559
Ba 0.295 0.030 0.692
Ba 0.806 0.036 0.562
Ba 0.814 0.554 0.437
Ba 0.312 0.047 0.439
Ba 0.570 0.304 0.317
Mg 0.274 0.993 0.031
Mg 0.771 0.082 0.061
Mg 0.472 0.461 0.102
Mg 0.159 0.350 0.967
Mg 0.976 0.182 0.902
Mg 0.517 0.748 0.889
Mg 0.791 0.738 0.984
Be 0.761 0.467 0.981
Be 0.509 0.091 0.963
As 0.323 0.076 0.886
As 0.524 0.678 0.026
As 0.948 0.242 0.039
As 0.855 0.527 0.878
As 0.422 0.199 0.069
As 0.777 0.008 0.927
Cl 0.922 0.659 0.566
Cl 0.119 0.855 0.463
Cl 0.707 0.947 0.410
Cl 0.965 0.203 0.339
Cl 0.889 0.625 0.283
Cl 0.212 0.438 0.411
Cl 0.115 0.836 0.657
Cl 0.608 0.344 0.657
Cl 0.507 0.744 0.563
Cl 0.011 0.241 0.566
Cl 0.938 0.155 0.774
Cl 0.186 0.414 0.716
Cl 0.786 0.030 0.196
Cl 0.284 0.521 0.207
Cl 0.466 0.704 0.342
Cl 0.215 0.937 0.165
Cl 0.684 0.446 0.189
Cl 0.381 0.116 0.283
Cl 0.681 0.915 0.718
Cl 0.946 0.682 0.089
Cl 0.434 0.674 0.780
Cl 0.630 0.356 0.468
Cl 0.425 0.159 0.565
Cl 0.271 0.530 0.918
Ba has 8 or 9 As/Cl at 3.00–3.76 Å; Mg has 4 or 5 As/Cl at 2.37–2.97 Å; Be has 3 As at 2.21–2.32 Å.
By those neighbours, the Ba polyhedra share corners, edges and faces with one another and form sheets; the Mg polyhedra share corners, edges and faces with one another and form sheets; no two Be share an anion. All the bonds between cations and anions together form a three-dimensional network.

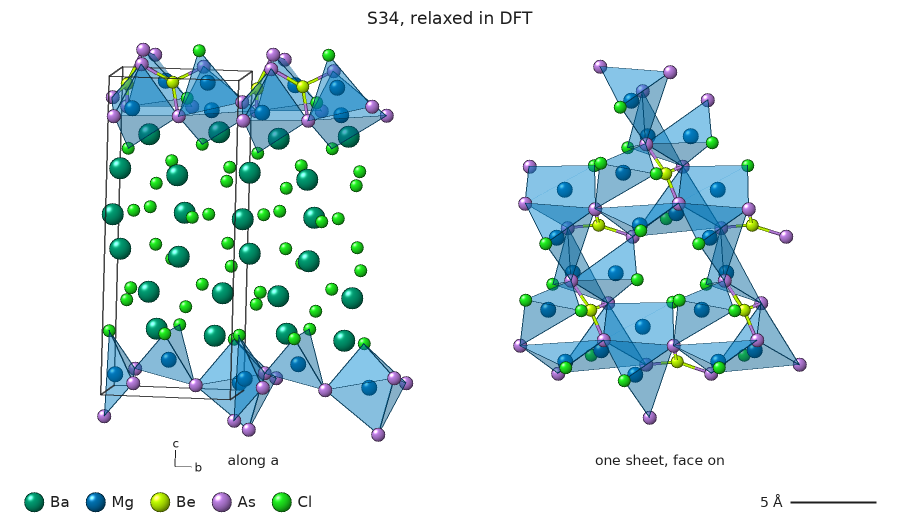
S34, relaxed in DFT, seen along a (left) and as one sheet, face on (right), with its conventional cell outlined. Polyhedra are drawn round Mg, and the bonds of Ba are left out.

Volume 26.67 Å³/atom. Energy +8.8 meV/atom above DFT's lowest, where the learned potential had +13.0 above its own lowest of these.
On the final k-mesh, 3×3×2, the largest force is 0.030 eV/Å.
The gap is 1.77 eV, and the smallest direct one 2.04 eV.
The valence top lies at k = (-0.333, 0.333, 0.000) in the calculated cell's axes, and is, by the weights at the k-mesh's own edge, 88% As p. Its inverse masses along x, y and z are 0.35, 0.35 and 0.01 per electron mass.
The conduction bottom lies at k = (0.000, 0.000, 0.000) in the calculated cell's axes, and is, by the weights at the k-mesh's own edge, 20% Be p, 15% Mg s, 12% As s, 12% As d and 11% As p. Its inverse masses along x, y and z are 2.00, 2.26 and 0.19 per electron mass.
The relaxation and the bands in r²SCAN+rVV10 took 4876 s on 16 CPU cores (AMD EPYC).
In our DFT code, on that code's own k-mesh, r²SCAN without rVV10 gives a gap of 1.79 eV and the hybrid with 26.2% exact exchange 3.01 eV. That share is 1/ε∞, with ε∞ = 3.81 from r²SCAN's linear response for F1-1, since this one's own ε∞ wasn't calculated. Adding the shift gives 2.99 eV.
The density of states per eV and atom, smeared by 0.1 eV, against the energy in eV from the valence top. An orbital's share counts only what lies in the atoms' spheres. Energies with no states are left out. Columns: total, Cl p, As p, Ba d.
-5.6: 0.17 0.05 0.00 0.00
-5.4: 0.46 0.14 0.01 0.00
-5.2: 0.59 0.19 0.01 0.00
-5.0: 0.98 0.31 0.01 0.01
-4.8: 1.07 0.35 0.01 0.01
-4.6: 1.15 0.38 0.01 0.01
-4.4: 1.35 0.46 0.01 0.01
-4.2: 1.44 0.51 0.01 0.01
-4.0: 1.52 0.55 0.01 0.01
-3.8: 1.42 0.53 0.01 0.01
-3.6: 1.28 0.48 0.02 0.01
-3.4: 1.29 0.46 0.04 0.01
-3.2: 1.13 0.41 0.04 0.00
-3.0: 0.87 0.30 0.05 0.00
-2.8: 0.21 0.05 0.03 0.00
-2.6: 0.21 0.02 0.06 0.00
-2.4: 0.16 0.01 0.05 0.00
-2.2: 0.10 0.01 0.03 0.00
-2.0: 0.17 0.01 0.06 0.00
-1.8: 0.16 0.01 0.05 0.00
-1.6: 0.12 0.00 0.04 0.00
-1.4: 0.20 0.01 0.08 0.00
-1.2: 0.29 0.01 0.11 0.00
-1.0: 0.25 0.01 0.10 0.00
-0.8: 0.27 0.01 0.12 0.00
-0.6: 0.21 0.01 0.09 0.00
-0.4: 0.24 0.00 0.11 0.00
-0.2: 0.19 0.00 0.09 0.00
0.0: 0.12 0.00 0.05 0.00
0.2: 0.01 0.00 0.00 0.00
1.8: 0.02 0.00 0.00 0.00
2.0: 0.07 0.00 0.00 0.00
2.2: 0.12 0.00 0.00 0.01
2.4: 0.21 0.00 0.01 0.01
2.6: 0.21 0.00 0.01 0.02
2.8: 0.27 0.01 0.01 0.03
3.0: 0.28 0.01 0.01 0.03
3.2: 0.44 0.01 0.01 0.05
3.4: 0.48 0.01 0.01 0.06
3.6: 0.59 0.01 0.01 0.09
3.8: 0.74 0.02 0.01 0.11
4.0: 0.85 0.02 0.01 0.14
4.2: 1.05 0.03 0.01 0.19
4.4: 1.12 0.03 0.01 0.21
4.6: 1.05 0.03 0.01 0.20
4.8: 1.07 0.04 0.02 0.21
5.0: 0.99 0.04 0.01 0.21

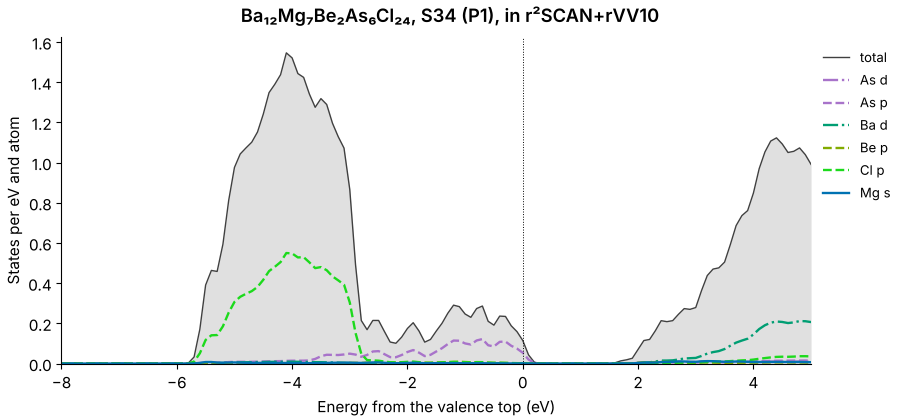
Density of states of S34, smeared by 0.1 eV. The gap on the k-mesh is 1.77 eV. The valence top has most weight on As p, and the conduction bottom on Be p. No bands along a path were calculated for this cell of 51 atoms.

S6, an ordered state, has 51 atoms in the cell that was calculated.
Its relaxation, from the learned potential's structure, with the volume in Å³/atom, the pressure in GPa, the largest force in eV/Å and the energy in meV/atom above the last step's:
28.413 +0.44 0.170 +4.46
28.985 -0.21 0.172 +4.66
28.655 +0.04 0.065 +3.64
28.680 +0.02 0.014 +3.59
28.680 0.00 0.144 +0.38
29.257 -0.65 0.142 +1.63
28.658 +0.05 0.019 0.00
Relaxed:
P1; a 7.095, b 11.595, c 17.991, α 81.9, β 85.9, γ 89.2
Ba 0.659 0.203 0.921
Ba 0.615 0.946 0.188
Ba 0.677 0.846 0.791
Ba 0.103 0.033 0.369
Ba 0.631 0.579 0.054
Ba 0.129 0.265 0.112
Ba 0.595 0.320 0.314
Ba 0.187 0.164 0.718
Ba 0.148 0.893 0.987
Ba 0.170 0.519 0.857
Ba 0.083 0.633 0.246
Ba 0.725 0.477 0.659
Mg 0.324 0.974 0.541
Mg 0.238 0.707 0.444
Mg 0.243 0.704 0.629
Mg 0.724 0.833 0.464
Mg 0.865 0.052 0.548
Mg 0.744 0.548 0.439
Mg 0.346 0.449 0.515
Be 0.980 0.344 0.481
Be 0.480 0.191 0.497
As 0.043 0.841 0.528
As 0.103 0.504 0.415
As 0.666 0.334 0.509
As 0.609 0.047 0.447
As 0.523 0.661 0.527
As 0.166 0.195 0.521
Cl 0.842 0.836 0.328
Cl 0.456 0.644 0.735
Cl 0.868 0.766 0.117
Cl 0.895 0.393 0.985
Cl 0.904 0.708 0.922
Cl 0.369 0.766 0.122
Cl 0.861 0.142 0.244
Cl 0.325 0.819 0.319
Cl 0.865 0.443 0.178
Cl 0.784 0.073 0.676
Cl 0.401 0.393 0.985
Cl 0.414 0.028 0.853
Cl 0.930 0.021 0.855
Cl 0.358 0.449 0.184
Cl 0.341 0.920 0.675
Cl 0.366 0.145 0.241
Cl 0.966 0.670 0.725
Cl 0.185 0.459 0.637
Cl 0.391 0.073 0.053
Cl 0.408 0.709 0.921
Cl 0.928 0.336 0.795
Cl 0.884 0.076 0.054
Cl 0.445 0.333 0.786
Cl 0.640 0.580 0.314
Ba has 7 or 8 As/Cl at 3.02–3.70 Å; Mg has 4 or 6 As/Cl at 2.39–2.87 Å; Be has 3 As at 2.17–2.25 Å.
By those neighbours, the Ba polyhedra share corners and edges with one another and form a three-dimensional network; the Mg polyhedra share corners and edges with one another and form chains; the Be polyhedra share corners with one another and form chains. All the bonds between cations and anions together form a three-dimensional network.

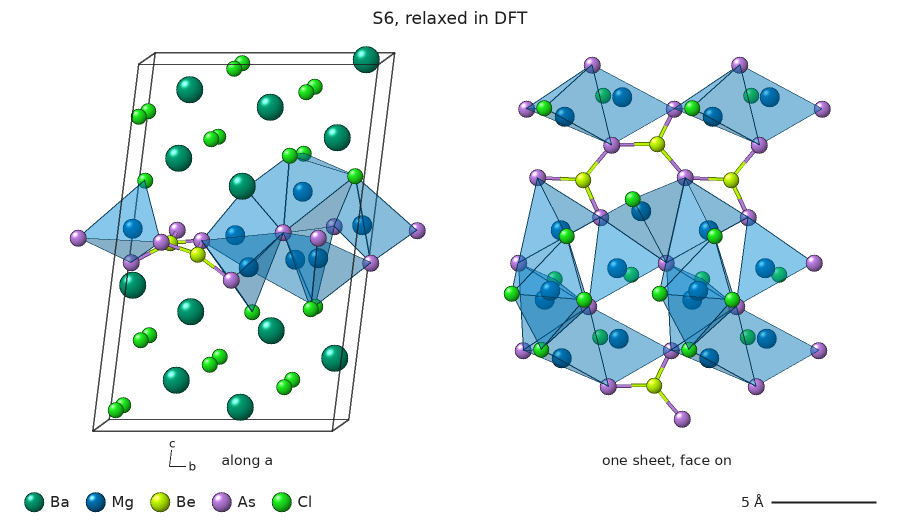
S6, relaxed in DFT, seen along a (left) and as one sheet, face on (right), with its conventional cell outlined. Polyhedra are drawn round Mg, and the bonds of Ba are left out.

Volume 28.66 Å³/atom. Energy +11.0 meV/atom above DFT's lowest, where the learned potential had +8.2 above its own lowest of these.
On the final k-mesh, 4×2×2, the largest force is 0.023 eV/Å.
The gap is 2.11 eV, and the smallest direct one 2.29 eV.
The valence top lies at k = (0.500, 0.000, 0.000) in the calculated cell's axes, and is, by the weights at the k-mesh's own edge, 89% As p, 4% Be p and 3% Mg p. Its inverse masses along x, y and z are 0.40, 2.83 and 0.00 per electron mass.
The conduction bottom lies at k = (0.000, 0.500, 0.000) in the calculated cell's axes, and is, by the weights at the k-mesh's own edge, 35% Be p, 17% Ba d, 13% As p, 12% As d and 6% As s. Its inverse masses along x, y and z are -0.03, 0.40 and 0.05 per electron mass.
The relaxation and the bands in r²SCAN+rVV10 took 21188 s on 16 CPU cores (AMD EPYC).
In our DFT code, on that code's own k-mesh, r²SCAN without rVV10 gives a gap of 2.19 eV and the hybrid with 26.2% exact exchange 3.46 eV. That share is 1/ε∞, with ε∞ = 3.81 from r²SCAN's linear response for F1-1, since this one's own ε∞ wasn't calculated. Adding the shift gives 3.38 eV.
The density of states per eV and atom, smeared by 0.1 eV, against the energy in eV from the valence top. An orbital's share counts only what lies in the atoms' spheres. Energies with no states are left out. Columns: total, Cl p, As p, Ba d.
-5.8: 0.06 0.02 0.00 0.00
-5.6: 0.11 0.03 0.00 0.00
-5.4: 0.16 0.05 0.00 0.00
-5.2: 0.48 0.15 0.01 0.00
-5.0: 0.77 0.24 0.01 0.00
-4.8: 1.12 0.36 0.01 0.01
-4.6: 1.59 0.53 0.01 0.01
-4.4: 1.62 0.55 0.01 0.01
-4.2: 1.42 0.48 0.02 0.01
-4.0: 1.22 0.43 0.02 0.01
-3.8: 1.25 0.46 0.02 0.01
-3.6: 1.42 0.54 0.02 0.01
-3.4: 1.65 0.64 0.03 0.01
-3.2: 1.19 0.45 0.03 0.01
-3.0: 0.62 0.21 0.04 0.00
-2.8: 0.25 0.05 0.05 0.00
-2.6: 0.10 0.01 0.03 0.00
-2.4: 0.14 0.01 0.04 0.00
-2.2: 0.18 0.01 0.06 0.00
-2.0: 0.16 0.01 0.05 0.00
-1.8: 0.16 0.01 0.06 0.00
-1.6: 0.21 0.01 0.07 0.00
-1.4: 0.26 0.01 0.10 0.00
-1.2: 0.24 0.01 0.09 0.00
-1.0: 0.30 0.01 0.12 0.00
-0.8: 0.24 0.01 0.10 0.00
-0.6: 0.28 0.00 0.12 0.00
-0.4: 0.24 0.00 0.11 0.00
-0.2: 0.16 0.00 0.08 0.00
0.0: 0.07 0.00 0.03 0.00
2.0: 0.02 0.00 0.00 0.00
2.2: 0.11 0.00 0.01 0.01
2.4: 0.09 0.00 0.00 0.01
2.6: 0.13 0.00 0.00 0.01
2.8: 0.18 0.00 0.01 0.01
3.0: 0.39 0.01 0.01 0.04
3.2: 0.65 0.02 0.01 0.07
3.4: 0.77 0.02 0.01 0.10
3.6: 0.84 0.02 0.01 0.12
3.8: 0.85 0.02 0.01 0.13
4.0: 0.92 0.02 0.01 0.16
4.2: 0.95 0.02 0.01 0.17
4.4: 0.98 0.02 0.01 0.19
4.6: 0.96 0.02 0.01 0.19
4.8: 1.02 0.02 0.01 0.20
5.0: 0.90 0.02 0.01 0.18

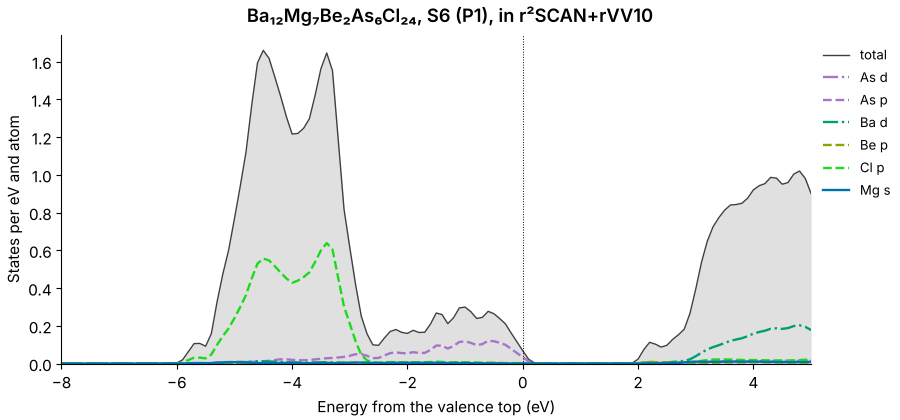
Density of states of S6, smeared by 0.1 eV. The gap on the k-mesh is 2.11 eV. The valence top has most weight on As p, and the conduction bottom on Be p. No bands along a path were calculated for this cell of 51 atoms.

S7, an ordered state, has 51 atoms in the cell that was calculated.
Its relaxation, from the learned potential's structure, with the volume in Å³/atom, the pressure in GPa, the largest force in eV/Å and the energy in meV/atom above the last step's:
28.438 +0.45 0.174 +4.48
28.943 -0.13 0.178 +4.61
28.717 -0.01 0.081 +3.85
28.699 +0.04 0.064 +3.81
28.693 +0.03 0.011 +3.76
28.693 +0.02 0.154 +0.29
29.264 -0.60 0.149 +1.50
28.694 +0.05 0.040 +0.02
28.693 +0.07 0.049 +0.02
28.709 +0.05 0.009 0.00
Relaxed:
P1; a 7.120, b 11.609, c 17.918, α 81.9, β 87.0, γ 88.9
Ba 0.652 0.213 0.915
Ba 0.619 0.956 0.184
Ba 0.661 0.857 0.786
Ba 0.118 0.051 0.370
Ba 0.636 0.589 0.049
Ba 0.129 0.274 0.107
Ba 0.613 0.327 0.308
Ba 0.171 0.170 0.713
Ba 0.144 0.902 0.982
Ba 0.157 0.528 0.853
Ba 0.116 0.642 0.240
Ba 0.693 0.487 0.653
Mg 0.379 0.923 0.536
Mg 0.215 0.721 0.440
Mg 0.206 0.697 0.625
Mg 0.734 0.847 0.452
Mg 0.856 0.063 0.544
Mg 0.684 0.567 0.434
Mg 0.284 0.432 0.506
Be 0.938 0.363 0.473
Be 0.444 0.201 0.491
As 0.036 0.858 0.526
As 0.045 0.531 0.413
As 0.626 0.351 0.501
As 0.593 0.061 0.442
As 0.508 0.695 0.524
As 0.132 0.217 0.514
Cl 0.844 0.843 0.321
Cl 0.429 0.654 0.731
Cl 0.878 0.774 0.115
Cl 0.890 0.401 0.980
Cl 0.898 0.718 0.917
Cl 0.380 0.777 0.115
Cl 0.872 0.149 0.240
Cl 0.320 0.837 0.316
Cl 0.876 0.456 0.178
Cl 0.772 0.086 0.671
Cl 0.397 0.403 0.980
Cl 0.403 0.038 0.850
Cl 0.920 0.030 0.851
Cl 0.368 0.454 0.175
Cl 0.342 0.937 0.670
Cl 0.373 0.155 0.238
Cl 0.937 0.676 0.721
Cl 0.171 0.478 0.629
Cl 0.389 0.084 0.047
Cl 0.402 0.718 0.917
Cl 0.914 0.347 0.787
Cl 0.881 0.086 0.049
Cl 0.428 0.342 0.779
Cl 0.573 0.590 0.309
Ba has 7 or 8 As/Cl at 3.04–3.69 Å (uncounted ones from 3.77); Mg has 4 or 5 As/Cl at 2.38–2.81 Å; Be has 3 As at 2.19–2.25 Å.
By those neighbours, the Ba polyhedra share corners and edges with one another and form a three-dimensional network; the Mg polyhedra share corners and edges with one another and form sheets; the Be polyhedra share corners with one another and form chains. All the bonds between cations and anions together form a three-dimensional network.

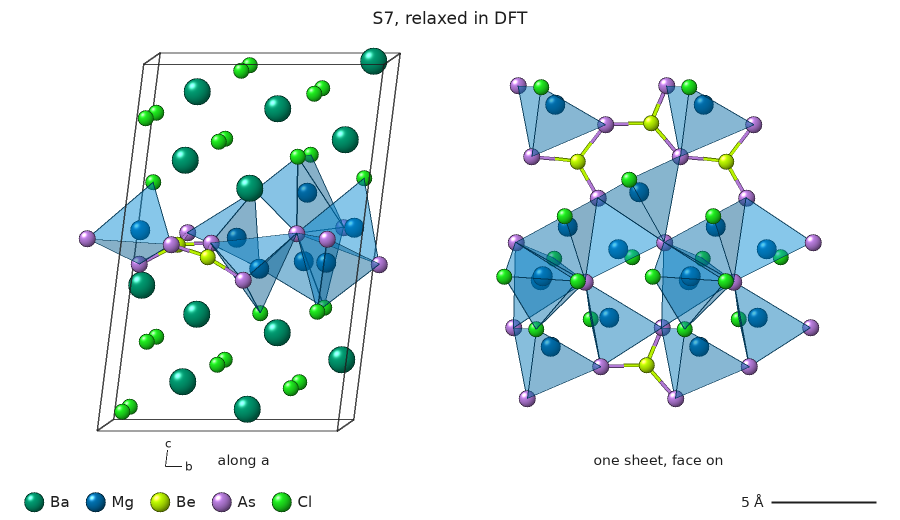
S7, relaxed in DFT, seen along a (left) and as one sheet, face on (right), with its conventional cell outlined. Polyhedra are drawn round Mg, and the bonds of Ba are left out.

Volume 28.71 Å³/atom. Energy +11.2 meV/atom above DFT's lowest, where the learned potential had +8.2 above its own lowest of these.
On the final k-mesh, 3×2×2, the largest force is 0.009 eV/Å.
The gap is 2.16 eV, and the smallest direct one 2.24 eV.
The valence top lies at k = (0.333, 0.000, 0.500) in the calculated cell's axes, and is, by the weights at the k-mesh's own edge, 88% As p, 3% Be p and 3% Mg p. Its inverse masses along x, y and z are 0.28, 2.45 and 0.01 per electron mass.
The conduction bottom lies at k = (0.000, 0.500, 0.000) in the calculated cell's axes, and is, by the weights at the k-mesh's own edge, 36% Be p, 17% Ba d, 13% As p, 12% As d and 5% As s. Its inverse masses along x, y and z are 0.29, 0.30 and 0.07 per electron mass.
The relaxation and the bands in r²SCAN+rVV10 took 20134 s on 16 CPU cores (Intel(R) Xeon(R) Processor @ 2.80GHz).
In our DFT code, on that code's own k-mesh, r²SCAN without rVV10 gives a gap of 2.19 eV and the hybrid with 26.2% exact exchange 3.46 eV. That share is 1/ε∞, with ε∞ = 3.81 from r²SCAN's linear response for F1-1, since this one's own ε∞ wasn't calculated. Adding the shift gives 3.43 eV.
The density of states per eV and atom, smeared by 0.1 eV, against the energy in eV from the valence top. An orbital's share counts only what lies in the atoms' spheres. Energies with no states are left out. Columns: total, Cl p, As p, Ba d.
-6.0: 0.01 0.00 0.00 0.00
-5.8: 0.09 0.03 0.00 0.00
-5.6: 0.10 0.03 0.00 0.00
-5.4: 0.02 0.01 0.00 0.00
-5.2: 0.22 0.07 0.00 0.00
-5.0: 0.59 0.18 0.01 0.00
-4.8: 0.91 0.29 0.01 0.00
-4.6: 1.29 0.42 0.01 0.01
-4.4: 1.76 0.59 0.01 0.01
-4.2: 1.56 0.53 0.02 0.01
-4.0: 1.28 0.44 0.02 0.01
-3.8: 1.09 0.38 0.02 0.00
-3.6: 1.29 0.48 0.02 0.01
-3.4: 1.81 0.70 0.02 0.01
-3.2: 1.48 0.57 0.03 0.01
-3.0: 0.85 0.30 0.04 0.00
-2.8: 0.46 0.14 0.04 0.00
-2.6: 0.18 0.02 0.05 0.00
-2.4: 0.09 0.01 0.03 0.00
-2.2: 0.13 0.01 0.04 0.00
-2.0: 0.15 0.01 0.05 0.00
-1.8: 0.19 0.01 0.06 0.00
-1.6: 0.21 0.01 0.07 0.00
-1.4: 0.20 0.01 0.07 0.00
-1.2: 0.26 0.01 0.10 0.00
-1.0: 0.33 0.01 0.13 0.00
-0.8: 0.24 0.01 0.10 0.00
-0.6: 0.26 0.00 0.11 0.00
-0.4: 0.26 0.00 0.12 0.00
-0.2: 0.22 0.00 0.10 0.00
0.0: 0.13 0.00 0.06 0.00
0.2: 0.01 0.00 0.00 0.00
2.0: 0.01 0.00 0.00 0.00
2.2: 0.07 0.00 0.00 0.00
2.4: 0.11 0.00 0.01 0.01
2.6: 0.09 0.00 0.00 0.01
2.8: 0.13 0.00 0.00 0.01
3.0: 0.26 0.01 0.01 0.02
3.2: 0.48 0.01 0.01 0.05
3.4: 0.69 0.02 0.01 0.08
3.6: 0.85 0.02 0.01 0.12
3.8: 0.82 0.02 0.01 0.12
4.0: 0.87 0.02 0.01 0.14
4.2: 0.97 0.02 0.01 0.17
4.4: 0.96 0.02 0.01 0.18
4.6: 0.99 0.02 0.02 0.19
4.8: 1.05 0.02 0.02 0.21
5.0: 0.98 0.02 0.02 0.19
5.2: 0.79 0.02 0.01 0.16

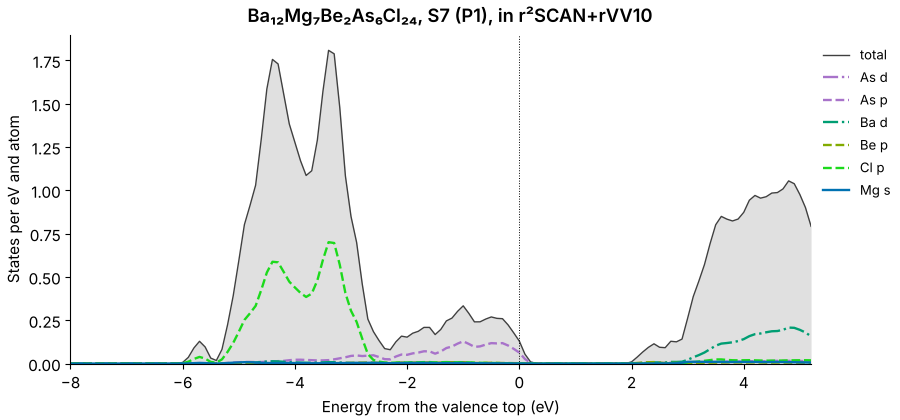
Density of states of S7, smeared by 0.1 eV. The gap on the k-mesh is 2.16 eV. The valence top has most weight on As p, and the conduction bottom on Be p. No bands along a path were calculated for this cell of 51 atoms.

S8, an ordered state of polymorph S7, has 51 atoms in the cell that was calculated.
Its relaxation, from the learned potential's structure, with the volume in Å³/atom, the pressure in GPa, the largest force in eV/Å and the energy in meV/atom above the last step's:
28.432 +0.45 0.175 +4.52
28.916 -0.10 0.187 +4.65
28.742 -0.07 0.111 +3.98
28.700 +0.01 0.054 +3.84
28.674 +0.04 0.018 +3.77
28.674 +0.04 0.148 +0.28
29.251 -0.60 0.151 +1.39
28.691 +0.05 0.037 0.00
Relaxed:
P1; a 7.116, b 11.599, c 17.933, α 82.1, β 86.6, γ 89.0
Ba 0.661 0.214 0.915
Ba 0.624 0.958 0.183
Ba 0.671 0.857 0.785
Ba 0.130 0.050 0.369
Ba 0.635 0.589 0.049
Ba 0.137 0.275 0.107
Ba 0.617 0.331 0.307
Ba 0.185 0.169 0.712
Ba 0.150 0.903 0.982
Ba 0.165 0.528 0.853
Ba 0.098 0.645 0.240
Ba 0.707 0.486 0.653
Mg 0.394 0.923 0.535
Mg 0.235 0.719 0.439
Mg 0.221 0.697 0.625
Mg 0.751 0.847 0.452
Mg 0.874 0.062 0.544
Mg 0.713 0.566 0.434
Mg 0.306 0.432 0.507
Be 0.960 0.361 0.473
Be 0.464 0.200 0.492
As 0.053 0.856 0.525
As 0.074 0.527 0.412
As 0.647 0.350 0.501
As 0.613 0.060 0.442
As 0.526 0.693 0.523
As 0.152 0.215 0.514
Cl 0.858 0.849 0.320
Cl 0.442 0.654 0.731
Cl 0.876 0.777 0.112
Cl 0.896 0.402 0.980
Cl 0.904 0.718 0.917
Cl 0.377 0.777 0.116
Cl 0.881 0.151 0.241
Cl 0.333 0.833 0.315
Cl 0.877 0.456 0.173
Cl 0.785 0.085 0.671
Cl 0.403 0.403 0.979
Cl 0.413 0.038 0.849
Cl 0.929 0.030 0.850
Cl 0.368 0.458 0.178
Cl 0.353 0.935 0.669
Cl 0.382 0.158 0.236
Cl 0.950 0.677 0.720
Cl 0.184 0.478 0.630
Cl 0.396 0.084 0.047
Cl 0.408 0.718 0.917
Cl 0.925 0.346 0.786
Cl 0.889 0.088 0.049
Cl 0.439 0.342 0.779
Cl 0.623 0.594 0.307
Ba has 7 or 8 As/Cl at 3.03–3.75 Å (uncounted ones from 3.78); Mg has 4 or 5 As/Cl at 2.38–2.84 Å; Be has 3 As at 2.18–2.25 Å.
By those neighbours, the Ba polyhedra share corners and edges with one another and form a three-dimensional network; the Mg polyhedra share corners and edges with one another and form sheets; the Be polyhedra share corners with one another and form chains. All the bonds between cations and anions together form a three-dimensional network.

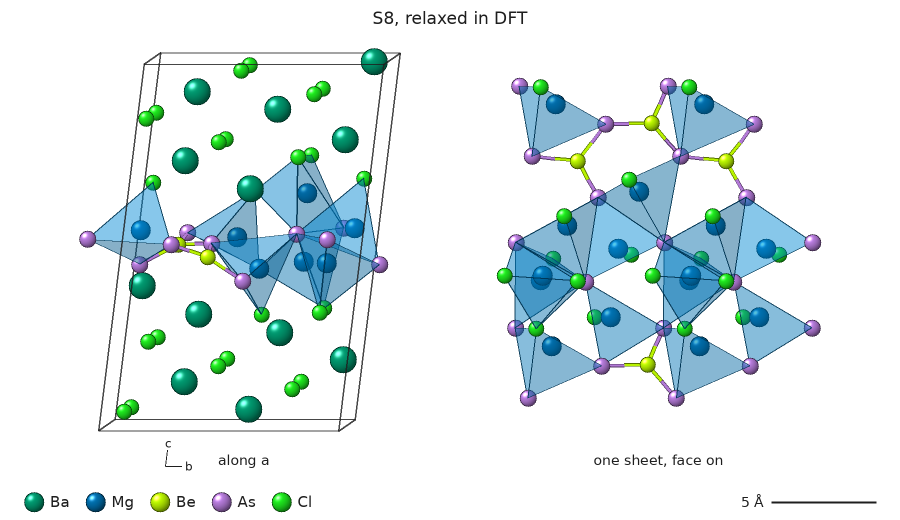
S8, relaxed in DFT, seen along a (left) and as one sheet, face on (right), with its conventional cell outlined. Polyhedra are drawn round Mg, and the bonds of Ba are left out.

Volume 28.69 Å³/atom. Energy +11.2 meV/atom above DFT's lowest, where the learned potential had +8.4 above its own lowest of these.
On the final k-mesh, 3×2×2, the largest force is 0.037 eV/Å.
The gap is 2.16 eV, and the smallest direct one 2.26 eV.
The valence top lies at k = (0.333, 0.000, 0.500) in the calculated cell's axes, and is, by the weights at the k-mesh's own edge, 88% As p, 3% Be p and 3% Mg p. Its inverse masses along x, y and z are 0.28, 2.62 and 0.01 per electron mass.
The conduction bottom lies at k = (0.000, 0.500, 0.000) in the calculated cell's axes, and is, by the weights at the k-mesh's own edge, 36% Be p, 17% Ba d, 13% As p, 12% As d and 5% As s. Its inverse masses along x, y and z are 0.21, 0.27 and 0.06 per electron mass.
The relaxation and the bands in r²SCAN+rVV10 took 18362 s on 16 CPU cores (AMD EPYC).
In our DFT code, on that code's own k-mesh, r²SCAN without rVV10 gives a gap of 2.20 eV and the hybrid with 26.2% exact exchange 3.46 eV. That share is 1/ε∞, with ε∞ = 3.81 from r²SCAN's linear response for F1-1, since this one's own ε∞ wasn't calculated. Adding the shift gives 3.43 eV.
The density of states per eV and atom, smeared by 0.1 eV, against the energy in eV from the valence top. An orbital's share counts only what lies in the atoms' spheres. Energies with no states are left out. Columns: total, Cl p, As p, Ba d.
-6.0: 0.01 0.00 0.00 0.00
-5.8: 0.10 0.03 0.00 0.00
-5.6: 0.08 0.02 0.00 0.00
-5.4: 0.03 0.01 0.00 0.00
-5.2: 0.26 0.08 0.00 0.00
-5.0: 0.64 0.20 0.01 0.00
-4.8: 0.91 0.29 0.01 0.00
-4.6: 1.33 0.44 0.01 0.01
-4.4: 1.75 0.59 0.01 0.01
-4.2: 1.54 0.52 0.02 0.01
-4.0: 1.26 0.44 0.02 0.01
-3.8: 1.06 0.38 0.02 0.00
-3.6: 1.32 0.49 0.02 0.01
-3.4: 1.80 0.70 0.02 0.01
-3.2: 1.41 0.54 0.03 0.01
-3.0: 0.85 0.30 0.05 0.00
-2.8: 0.44 0.14 0.04 0.00
-2.6: 0.18 0.02 0.05 0.00
-2.4: 0.08 0.01 0.02 0.00
-2.2: 0.14 0.01 0.04 0.00
-2.0: 0.15 0.01 0.05 0.00
-1.8: 0.19 0.01 0.07 0.00
-1.6: 0.20 0.01 0.07 0.00
-1.4: 0.20 0.01 0.07 0.00
-1.2: 0.27 0.01 0.10 0.00
-1.0: 0.33 0.01 0.13 0.00
-0.8: 0.24 0.01 0.10 0.00
-0.6: 0.25 0.00 0.11 0.00
-0.4: 0.28 0.00 0.12 0.00
-0.2: 0.21 0.00 0.10 0.00
0.0: 0.12 0.00 0.06 0.00
0.2: 0.01 0.00 0.00 0.00
2.0: 0.01 0.00 0.00 0.00
2.2: 0.07 0.00 0.00 0.00
2.4: 0.11 0.00 0.01 0.01
2.6: 0.08 0.00 0.00 0.01
2.8: 0.14 0.00 0.01 0.01
3.0: 0.29 0.01 0.01 0.02
3.2: 0.48 0.01 0.01 0.05
3.4: 0.72 0.02 0.01 0.09
3.6: 0.85 0.02 0.01 0.12
3.8: 0.81 0.02 0.01 0.12
4.0: 0.89 0.02 0.01 0.14
4.2: 0.96 0.02 0.01 0.17
4.4: 0.98 0.02 0.01 0.19
4.6: 0.97 0.02 0.02 0.18
4.8: 1.06 0.02 0.02 0.21
5.0: 0.95 0.02 0.01 0.19

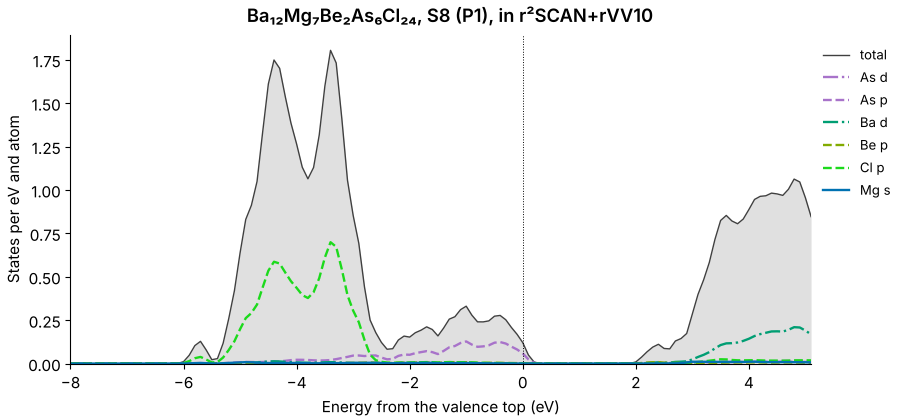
Density of states of S8, smeared by 0.1 eV. The gap on the k-mesh is 2.16 eV. The valence top has most weight on As p, and the conduction bottom on Be p. No bands along a path were calculated for this cell of 51 atoms.
